# The electronic structure of Dy3V3Pb2F32, state by state

The nominal charges in Dy3V3Pb2F32 are Dy +3, V +5, Pb +4 and F -1. A search with a learned interatomic potential found its low states, of which a few were chosen to stand for the rest. The states were relaxed in DFT (VASP 6.6.1, r²SCAN+rVV10, PAW, a cutoff of 600 eV, no spin-orbit coupling and no U), keeping their symmetry. They were picked by the potential's energies, as the lowest states of the close polymorphs and of some unlike ones, with samples of the orderings, so some low states are left out. The relaxations used a coarser k-mesh than the final energies and bands. The 4f electrons of Dy were held in the core. A structure is given by its space group, its conventional cell in Å and degrees, and one atom of each site, with its Wyckoff position and fractional coordinates. Wave vectors and meshes refer to the primitive cell that was calculated, which isn't always the one printed. An atom's neighbours are those within 1.2 times the distance of its nearest, with each distance scaled by the two atoms' covalent radii, and any within the sum of those radii.

F1-1, one ordering of polymorph F1, has 40 atoms in the cell that was calculated.
Its relaxation, from the learned potential's structure, with the volume in Å³/atom, the pressure in GPa, the largest force in eV/Å and the energy in meV/atom above the last step's:
13.203 -0.02 0.031 -0.01
13.468 -0.71 0.097 +0.61
13.188 +0.03 0.021 0.00
Relaxed:
P1; a 5.371, b 7.149, c 14.044, α 90.3, β 94.4, γ 101.1
Dy 0.149 0.752 0.816
Dy 0.641 0.551 0.016
Dy 0.226 0.416 0.575
V 0.225 0.766 0.206
V 0.639 0.289 0.368
V 0.863 0.847 0.547
Pb 0.033 0.111 0.999
Pb 0.725 0.228 0.776
F 0.239 0.563 0.268
F 0.518 0.284 0.648
F 0.010 0.232 0.684
F 0.882 0.200 0.324
F 0.354 0.670 0.102
F 0.842 0.297 0.064
F 0.862 0.979 0.844
F 0.641 0.974 0.580
F 0.103 0.054 0.536
F 0.283 0.593 0.701
F 0.088 0.870 0.293
F 0.976 0.644 0.945
F 0.737 0.897 0.027
F 0.447 0.259 0.264
F 0.419 0.001 0.761
F 0.776 0.843 0.428
F 0.484 0.076 0.414
F 0.391 0.389 0.436
F 0.183 0.973 0.129
F 0.849 0.331 0.487
F 0.815 0.526 0.766
F 0.760 0.526 0.345
F 0.098 0.693 0.528
F 0.287 0.971 0.941
F 0.530 0.880 0.241
F 0.456 0.650 0.892
F 0.969 0.843 0.674
F 0.635 0.630 0.564
F 0.574 0.299 0.899
F 0.061 0.311 0.883
F 0.907 0.650 0.150
F 0.341 0.312 0.057
Dy has 7 or 8 F at 2.12–2.50 Å (uncounted ones from 2.59); V has 6 F at 1.70–1.93 Å; Pb has 7 F at 2.05–2.41 Å.
By those neighbours, the Dy polyhedra share corners with one another and form chains; no two V share an anion; the Pb polyhedra share edges with one another and form isolated groups. All the bonds between cations and anions together form sheets.

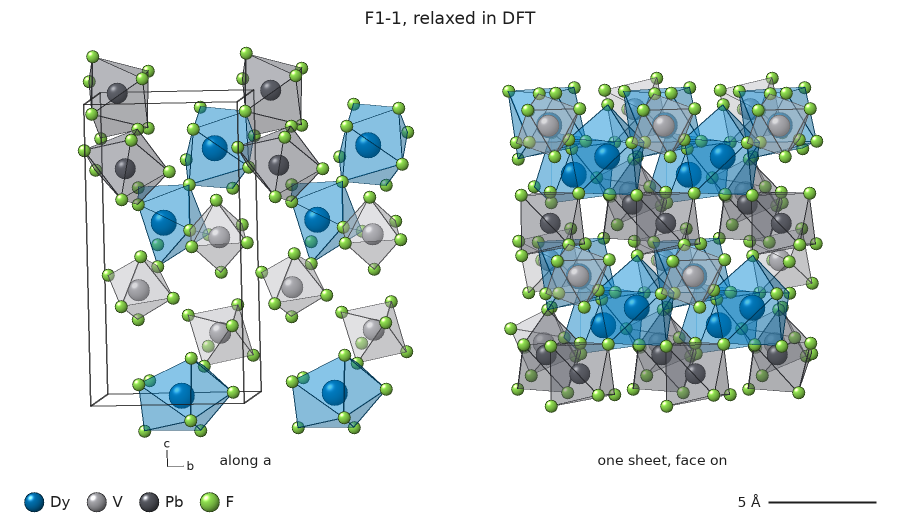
F1-1, relaxed in DFT, seen along a (left) and as one sheet, face on (right), with its conventional cell outlined. Polyhedra are drawn round Dy, V and Pb.

Volume 13.19 Å³/atom. Energy +0.8 meV/atom above DFT's lowest, where the learned potential had +0.3 above its own lowest of these.
On the final k-mesh, 5×4×2, the largest force is 0.023 eV/Å.
The gap is 2.86 eV, and the smallest direct one 2.87 eV.
The valence top lies at k = (0.000, 0.000, 0.000) in the calculated cell's axes, and is 98% F p. Its inverse masses along x, y and z are 0.12, 0.22 and 0.01 per electron mass.
The conduction bottom lies at k = (0.000, 0.500, 0.000) in the calculated cell's axes, and is 80% V d and 18% F p. Its inverse masses along x, y and z are 0.16, 0.02 and -0.01 per electron mass.
The relaxation and the bands in r²SCAN+rVV10 took 1600 s on 60 CPU cores (Intel(R) Xeon(R) Processor), not counting earlier runs of it.
The density of states per eV and atom, smeared by 0.1 eV, against the energy in eV from the valence top. An orbital's share counts only what lies in the atoms' spheres. Energies with no states are left out. Columns: total, F p, V d, Dy d, Pb s.
-6.8: 0.01 0.00 0.00 0.00 0.00
-6.6: 0.17 0.07 0.00 0.00 0.06
-6.4: 0.12 0.05 0.00 0.00 0.04
-6.2: 0.18 0.08 0.00 0.00 0.06
-6.0: 0.02 0.01 0.00 0.00 0.01
-5.0: 0.01 0.00 0.00 0.00 0.00
-4.8: 0.22 0.14 0.05 0.00 0.00
-4.6: 0.46 0.29 0.10 0.01 0.00
-4.4: 0.34 0.21 0.07 0.00 0.00
-4.2: 0.41 0.26 0.07 0.01 0.00
-4.0: 0.80 0.52 0.09 0.01 0.00
-3.8: 0.85 0.54 0.10 0.01 0.00
-3.6: 0.77 0.50 0.07 0.01 0.00
-3.4: 0.90 0.60 0.06 0.02 0.00
-3.2: 0.85 0.58 0.05 0.02 0.00
-3.0: 0.78 0.56 0.02 0.02 0.00
-2.8: 0.66 0.49 0.01 0.01 0.00
-2.6: 0.69 0.51 0.01 0.02 0.00
-2.4: 0.85 0.63 0.01 0.03 0.00
-2.2: 0.94 0.70 0.01 0.03 0.00
-2.0: 1.18 0.90 0.01 0.04 0.00
-1.8: 1.31 1.02 0.01 0.04 0.00
-1.6: 1.45 1.16 0.01 0.03 0.00
-1.4: 1.36 1.10 0.00 0.02 0.00
-1.2: 1.49 1.23 0.00 0.02 0.00
-1.0: 1.79 1.50 0.00 0.01 0.00
-0.8: 1.70 1.44 0.00 0.01 0.00
-0.6: 1.29 1.10 0.00 0.01 0.00
-0.4: 1.22 1.04 0.00 0.01 0.00
-0.2: 0.75 0.64 0.00 0.01 0.00
0.0: 0.39 0.33 0.00 0.00 0.00
0.2: 0.02 0.01 0.00 0.00 0.00
2.8: 0.15 0.03 0.11 0.00 0.00
3.0: 0.74 0.14 0.54 0.00 0.00
3.2: 0.66 0.12 0.48 0.00 0.00
3.4: 0.28 0.06 0.19 0.00 0.01
3.6: 0.47 0.12 0.26 0.00 0.05
3.8: 0.18 0.06 0.06 0.00 0.05
4.0: 0.11 0.05 0.00 0.00 0.05
4.2: 0.14 0.06 0.00 0.00 0.07
5.6: 0.05 0.01 0.04 0.00 0.00
5.8: 0.24 0.05 0.16 0.01 0.00
6.0: 0.61 0.14 0.41 0.01 0.00
6.2: 0.33 0.08 0.22 0.01 0.00
6.4: 0.01 0.00 0.01 0.00 0.00
6.6: 0.13 0.03 0.09 0.00 0.00
6.8: 0.11 0.03 0.07 0.00 0.00
8.8: 0.06 0.00 0.00 0.04 0.00
9.0: 0.18 0.02 0.00 0.13 0.00
9.2: 0.15 0.01 0.00 0.11 0.00
9.4: 0.30 0.02 0.00 0.21 0.00
9.6: 0.12 0.01 0.00 0.07 0.00
9.8: 0.33 0.03 0.00 0.15 0.00
10.0: 0.37 0.04 0.00 0.18 0.00
10.2: 0.27 0.02 0.00 0.13 0.00
10.4: 0.45 0.04 0.00 0.25 0.00
10.6: 0.49 0.05 0.00 0.28 0.00
10.8: 0.41 0.05 0.00 0.22 0.00
11.0: 0.28 0.03 0.00 0.12 0.00
11.2: 0.20 0.02 0.00 0.08 0.00
11.4: 0.29 0.04 0.00 0.11 0.00
11.6: 0.31 0.04 0.00 0.13 0.00
11.8: 0.33 0.04 0.00 0.14 0.00
12.0: 0.28 0.04 0.00 0.12 0.00
12.2: 0.24 0.03 0.00 0.08 0.00
12.4: 0.26 0.04 0.00 0.07 0.00
12.6: 0.23 0.03 0.00 0.05 0.00
12.8: 0.24 0.03 0.00 0.06 0.00
13.0: 0.18 0.03 0.00 0.04 0.00
13.2: 0.19 0.03 0.00 0.04 0.00
13.4: 0.21 0.03 0.00 0.02 0.00
13.6: 0.19 0.03 0.00 0.02 0.00
13.8: 0.19 0.03 0.00 0.01 0.00
14.0: 0.21 0.03 0.00 0.01 0.00

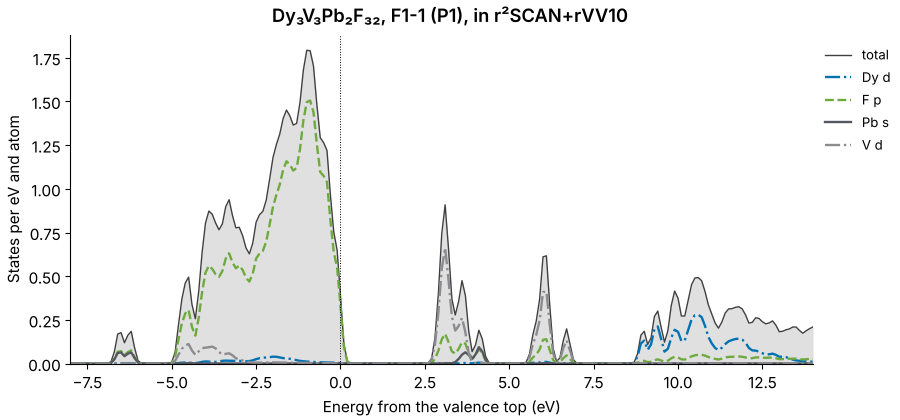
Density of states of F1-1, smeared by 0.1 eV. The gap on the k-mesh is 2.86 eV. The valence top has most weight on F p, and the conduction bottom on V d. No bands along a path were calculated for this cell of 40 atoms.

F1-2, an ordering of polymorph F1, has 40 atoms in the cell that was calculated.
Its relaxation, from the learned potential's structure, with the volume in Å³/atom, the pressure in GPa, the largest force in eV/Å and the energy in meV/atom above the last step's:
13.212 +0.05 0.028 +0.04
12.950 +0.66 0.059 +0.67
13.234 -0.07 0.052 +0.09
13.228 -0.04 0.013 0.00
Relaxed:
P1; a 5.394, b 7.127, c 14.055, α 91.3, β 94.1, γ 100.7
Dy 0.636 0.548 0.012
Dy 0.231 0.420 0.575
Dy 0.725 0.217 0.773
V 0.219 0.759 0.205
V 0.642 0.286 0.369
V 0.863 0.850 0.546
Pb 0.138 0.755 0.816
Pb 0.043 0.116 0.007
F 0.229 0.547 0.257
F 0.513 0.294 0.649
F 0.023 0.254 0.680
F 0.882 0.190 0.325
F 0.349 0.677 0.096
F 0.847 0.305 0.068
F 0.875 0.948 0.838
F 0.649 0.984 0.584
F 0.097 0.054 0.530
F 0.290 0.615 0.704
F 0.087 0.857 0.296
F 0.984 0.643 0.944
F 0.742 0.899 0.022
F 0.449 0.247 0.265
F 0.393 0.985 0.769
F 0.761 0.834 0.429
F 0.487 0.077 0.416
F 0.396 0.393 0.435
F 0.177 0.978 0.135
F 0.852 0.337 0.486
F 0.833 0.541 0.769
F 0.759 0.520 0.340
F 0.097 0.695 0.527
F 0.288 0.966 0.946
F 0.523 0.867 0.241
F 0.441 0.655 0.888
F 0.977 0.851 0.672
F 0.636 0.636 0.568
F 0.585 0.316 0.902
F 0.061 0.290 0.888
F 0.902 0.655 0.145
F 0.350 0.316 0.065
Dy has 7 or 8 F at 2.13–2.46 Å; V has 6 F at 1.70–1.93 Å; Pb has 6 or 8 F at 2.05–2.33 Å.
By those neighbours, the Dy polyhedra share corners with one another and form chains; no two V share an anion; the Pb polyhedra share corners with one another and form isolated groups. All the bonds between cations and anions together form sheets.

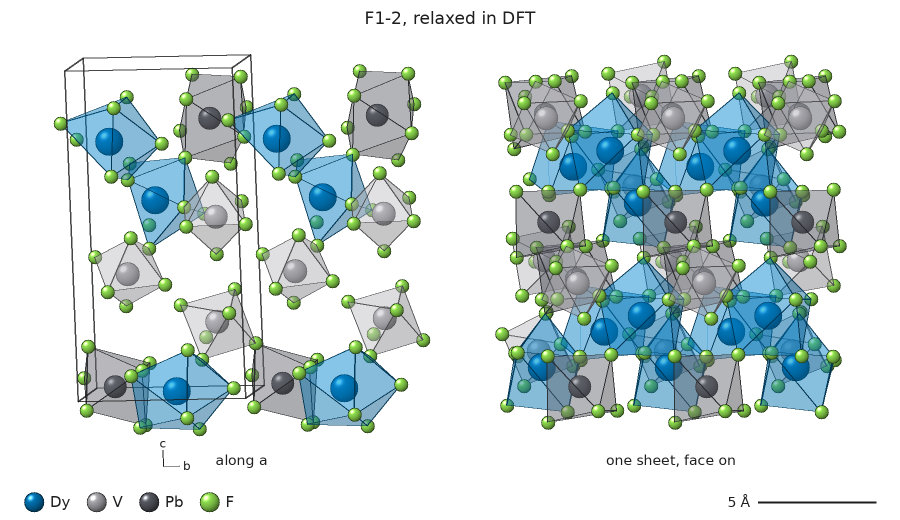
F1-2, relaxed in DFT, seen along a (left) and as one sheet, face on (right), with its conventional cell outlined. Polyhedra are drawn round Dy, V and Pb.

Volume 13.23 Å³/atom. Energy +6.0 meV/atom above DFT's lowest, where the learned potential had +5.0 above its own lowest of these.
On the final k-mesh, 5×4×2, the largest force is 0.012 eV/Å.
The gap is 2.86 eV, and direct to within 0.005 eV.
The valence top lies at k = (0.000, 0.000, 0.000) in the calculated cell's axes, and is 98% F p. Its inverse masses along x, y and z are 0.59, -0.01 and 0.00 per electron mass.
The conduction bottom lies at k = (0.000, 0.500, 0.000) in the calculated cell's axes, and is 80% V d and 18% F p. Its inverse masses along x, y and z are 0.17, 0.03 and 0.00 per electron mass.
The relaxation and the bands in r²SCAN+rVV10 took 1165 s on 60 CPU cores (Intel(R) Xeon(R) Processor), not counting earlier runs of it.
The density of states per eV and atom, smeared by 0.1 eV, against the energy in eV from the valence top. An orbital's share counts only what lies in the atoms' spheres. Energies with no states are left out. Columns: total, F p, V d, Dy d, Pb s.
-6.8: 0.08 0.03 0.00 0.00 0.03
-6.6: 0.16 0.07 0.00 0.00 0.06
-6.4: 0.09 0.04 0.00 0.00 0.03
-6.2: 0.15 0.06 0.00 0.00 0.05
-6.0: 0.01 0.00 0.00 0.00 0.00
-5.0: 0.01 0.01 0.00 0.00 0.00
-4.8: 0.28 0.18 0.06 0.00 0.00
-4.6: 0.62 0.39 0.14 0.01 0.00
-4.4: 0.12 0.07 0.02 0.00 0.00
-4.2: 0.49 0.32 0.06 0.01 0.00
-4.0: 0.93 0.60 0.12 0.01 0.00
-3.8: 0.86 0.54 0.12 0.01 0.00
-3.6: 0.53 0.35 0.04 0.01 0.00
-3.4: 0.87 0.59 0.04 0.02 0.00
-3.2: 0.92 0.63 0.05 0.02 0.00
-3.0: 0.79 0.57 0.03 0.01 0.00
-2.8: 0.62 0.46 0.01 0.01 0.00
-2.6: 0.73 0.54 0.01 0.03 0.00
-2.4: 0.92 0.68 0.01 0.04 0.00
-2.2: 1.00 0.75 0.01 0.04 0.00
-2.0: 1.17 0.90 0.01 0.03 0.00
-1.8: 1.39 1.10 0.01 0.03 0.00
-1.6: 1.36 1.09 0.00 0.03 0.00
-1.4: 1.32 1.07 0.00 0.02 0.00
-1.2: 1.58 1.29 0.00 0.02 0.00
-1.0: 1.73 1.44 0.00 0.01 0.00
-0.8: 1.55 1.31 0.00 0.01 0.00
-0.6: 1.38 1.17 0.00 0.01 0.00
-0.4: 1.25 1.06 0.00 0.01 0.00
-0.2: 0.85 0.73 0.00 0.00 0.00
0.0: 0.22 0.19 0.00 0.00 0.00
0.2: 0.01 0.01 0.00 0.00 0.00
2.8: 0.25 0.05 0.18 0.00 0.00
3.0: 1.02 0.19 0.75 0.00 0.00
3.2: 0.26 0.05 0.19 0.00 0.00
3.4: 0.27 0.06 0.17 0.00 0.02
3.6: 0.49 0.12 0.27 0.00 0.06
3.8: 0.21 0.06 0.09 0.00 0.04
4.0: 0.14 0.06 0.00 0.00 0.07
4.2: 0.11 0.05 0.00 0.00 0.05
5.6: 0.05 0.01 0.03 0.00 0.00
5.8: 0.44 0.10 0.29 0.01 0.00
6.0: 0.44 0.10 0.30 0.01 0.00
6.2: 0.31 0.07 0.21 0.00 0.00
6.4: 0.01 0.00 0.01 0.00 0.00
6.6: 0.07 0.02 0.05 0.00 0.00
6.8: 0.17 0.04 0.12 0.00 0.00
7.0: 0.01 0.00 0.01 0.00 0.00
8.8: 0.01 0.00 0.00 0.01 0.00
9.0: 0.31 0.02 0.00 0.22 0.00
9.2: 0.33 0.03 0.00 0.23 0.00
9.4: 0.11 0.01 0.00 0.07 0.00
9.6: 0.24 0.02 0.00 0.13 0.00
9.8: 0.29 0.02 0.00 0.14 0.00
10.0: 0.36 0.03 0.00 0.19 0.00
10.2: 0.29 0.03 0.00 0.15 0.00
10.4: 0.42 0.04 0.00 0.23 0.00
10.6: 0.44 0.04 0.00 0.26 0.00
10.8: 0.43 0.04 0.00 0.24 0.00
11.0: 0.30 0.03 0.00 0.13 0.00
11.2: 0.18 0.02 0.00 0.05 0.00
11.4: 0.22 0.03 0.00 0.07 0.00
11.6: 0.29 0.03 0.00 0.10 0.00
11.8: 0.26 0.03 0.00 0.09 0.00
12.0: 0.26 0.03 0.00 0.09 0.00
12.2: 0.25 0.03 0.00 0.08 0.00
12.4: 0.28 0.04 0.00 0.07 0.00
12.6: 0.21 0.03 0.00 0.05 0.00
12.8: 0.25 0.03 0.00 0.06 0.00
13.0: 0.22 0.03 0.00 0.05 0.00
13.2: 0.23 0.03 0.00 0.04 0.00
13.4: 0.22 0.03 0.00 0.03 0.00
13.6: 0.19 0.03 0.00 0.02 0.00
13.8: 0.23 0.03 0.00 0.02 0.00
14.0: 0.24 0.03 0.00 0.01 0.00

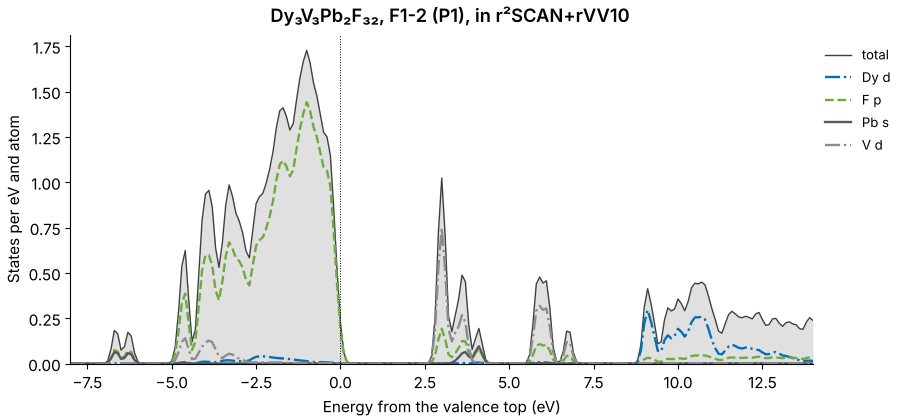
Density of states of F1-2, smeared by 0.1 eV. The gap on the k-mesh is 2.86 eV. The valence top has most weight on F p, and the conduction bottom on V d. No bands along a path were calculated for this cell of 40 atoms.

F1-SQS, a special quasirandom structure of polymorph F1, has 40 atoms in the cell that was calculated.
Relaxed:
P1; a 5.273, b 7.159, c 14.133, α 87.3, β 85.4, γ 79.5
Dy 0.134 0.259 0.174
Dy 0.651 0.423 0.965
Dy 0.997 0.851 0.998
V 0.227 0.199 0.784
V 0.658 0.698 0.635
V 0.868 0.159 0.455
Pb 0.235 0.572 0.426
Pb 0.722 0.793 0.228
F 0.251 0.396 0.710
F 0.506 0.733 0.368
F 0.995 0.767 0.340
F 0.904 0.769 0.684
F 0.340 0.315 0.881
F 0.829 0.669 0.910
F 0.824 0.064 0.204
F 0.642 0.046 0.415
F 0.106 0.964 0.477
F 0.301 0.428 0.302
F 0.102 0.090 0.696
F 0.956 0.426 0.058
F 0.728 0.111 0.975
F 0.444 0.717 0.732
F 0.374 0.985 0.238
F 0.756 0.165 0.571
F 0.511 0.904 0.581
F 0.370 0.607 0.557
F 0.176 0.002 0.866
F 0.872 0.666 0.515
F 0.800 0.497 0.242
F 0.746 0.457 0.649
F 0.126 0.316 0.488
F 0.188 0.063 0.061
F 0.543 0.088 0.757
F 0.460 0.365 0.107
F 0.014 0.189 0.339
F 0.660 0.389 0.435
F 0.634 0.780 0.088
F 0.084 0.730 0.148
F 0.900 0.317 0.828
F 0.333 0.652 0.956
Dy has 7 or 8 F at 2.12–2.53 Å; V has 5 or 6 F at 1.68–2.01 Å, not counting longer bonds; Pb has 7 F at 2.05–2.39 Å.
By those neighbours, the Dy polyhedra share corners with one another and form sheets; no two V share an anion; the Pb polyhedra share corners with one another and form chains. All the bonds between cations and anions together form sheets.
Volume 13.07 Å³/atom. Energy +30.7 meV/atom above DFT's lowest, where the learned potential had +28.1 above its own lowest of these.
On the final k-mesh, 5×4×2, the largest force is 0.036 eV/Å.
The gap is 1.55 eV, and direct to within 0.005 eV.
The valence top lies at k = (0.000, 0.000, 0.000) in the calculated cell's axes, and is 99% F p. Its inverse masses along x, y and z are 0.49, 0.01 and 0.00 per electron mass.
The conduction bottom lies at k = (0.000, 0.500, 0.500) in the calculated cell's axes, and is 58% V d, 24% F p and 13% Pb s. Its inverse masses along x, y and z are 0.26, 0.13 and 0.00 per electron mass.
The relaxation and the bands in r²SCAN+rVV10 took 1359 s on 60 CPU cores (Intel(R) Xeon(R) Processor), not counting earlier runs of it.

F2-1, one ordering of polymorph S1, has 40 atoms in the cell that was calculated.
Its relaxation, from the learned potential's structure, with the volume in Å³/atom, the pressure in GPa, the largest force in eV/Å and the energy in meV/atom above the last step's:
13.158 -0.05 0.032 +0.04
13.423 -0.67 0.075 +0.67
13.091 +0.09 0.080 +0.22
13.113 +0.09 0.015 0.00
Relaxed:
P1; a 5.085, b 7.438, c 14.667, α 76.1, β 80.5, γ 79.1
Dy 0.756 0.648 0.981
Dy 0.525 0.720 0.392
Dy 0.552 0.210 0.210
V 0.995 0.469 0.596
V 0.411 0.236 0.945
V 0.280 0.862 0.773
Pb 0.138 0.761 0.187
Pb 0.927 0.163 0.415
F 0.290 0.566 0.528
F 0.659 0.418 0.410
F 0.149 0.927 0.667
F 0.338 0.948 0.250
F 0.017 0.745 0.056
F 0.202 0.640 0.331
F 0.419 0.777 0.895
F 0.150 0.110 0.972
F 0.268 0.478 0.183
F 0.744 0.966 0.346
F 0.420 0.639 0.754
F 0.663 0.394 0.932
F 0.753 0.416 0.100
F 0.761 0.682 0.252
F 0.980 0.742 0.840
F 0.930 0.631 0.665
F 0.167 0.446 0.958
F 0.661 0.039 0.946
F 0.072 0.302 0.511
F 0.415 0.282 0.825
F 0.309 0.233 0.349
F 0.905 0.022 0.153
F 0.809 0.642 0.502
F 0.484 0.793 0.091
F 0.886 0.272 0.270
F 0.705 0.375 0.638
F 0.197 0.913 0.451
F 0.090 0.051 0.815
F 0.565 0.962 0.733
F 0.673 0.055 0.523
F 0.197 0.308 0.668
F 0.418 0.196 0.076
Dy has 7 or 8 F at 2.14–2.55 Å; V has 6 F at 1.70–1.95 Å; Pb has 7 F at 1.99–2.36 Å.
By those neighbours, the Dy polyhedra share corners and edges with one another and form isolated groups; no two V share an anion; no two Pb share an anion. All the bonds between cations and anions together form sheets.

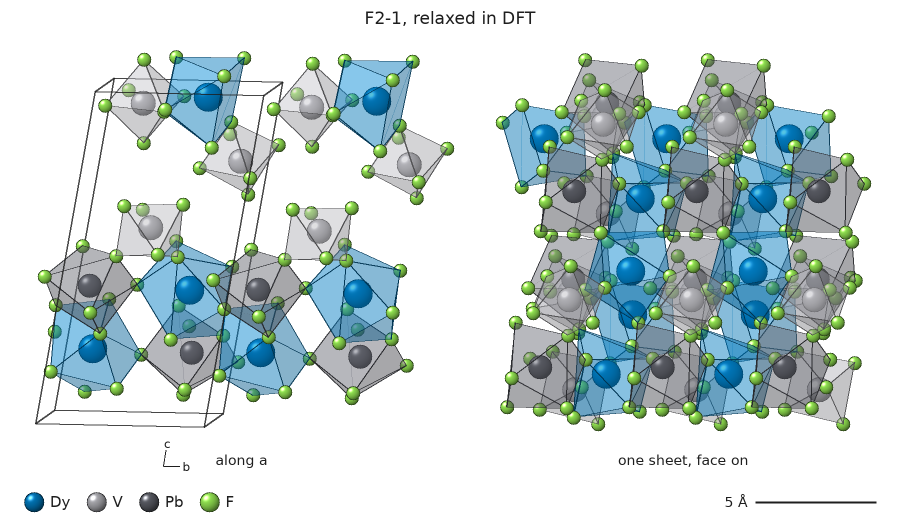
F2-1, relaxed in DFT, seen along a (left) and as one sheet, face on (right), with its conventional cell outlined. Polyhedra are drawn round Dy, V and Pb.

Volume 13.11 Å³/atom. Energy 0.0 meV/atom above DFT's lowest, where the learned potential had +0.5 above its own lowest of these.
On the final k-mesh, 5×3×2, the largest force is 0.017 eV/Å.
The gap is 3.02 eV, and direct to within 0.005 eV.
The valence top lies at k = (0.000, 0.000, 0.500) in the calculated cell's axes, and is 98% F p. Its inverse masses along x, y and z are 0.07, 0.09 and 0.03 per electron mass.
The conduction bottom lies at k = (0.000, 0.333, 0.000) in the calculated cell's axes, and is 80% V d and 18% F p. Its inverse masses along x, y and z are 0.19, 0.00 and 0.00 per electron mass.
The relaxation and the bands in r²SCAN+rVV10 took 967 s on 60 CPU cores (AMD EPYC), not counting earlier runs of it.
The density of states per eV and atom, smeared by 0.1 eV, against the energy in eV from the valence top. An orbital's share counts only what lies in the atoms' spheres. Energies with no states are left out. Columns: total, F p, V d, Dy d, Pb s.
-6.6: 0.02 0.01 0.00 0.00 0.01
-6.4: 0.18 0.07 0.00 0.00 0.06
-6.2: 0.24 0.10 0.00 0.00 0.08
-6.0: 0.06 0.02 0.00 0.00 0.02
-4.8: 0.08 0.05 0.02 0.00 0.00
-4.6: 0.40 0.25 0.09 0.01 0.00
-4.4: 0.46 0.29 0.10 0.01 0.00
-4.2: 0.20 0.13 0.03 0.00 0.00
-4.0: 0.67 0.43 0.09 0.01 0.00
-3.8: 0.92 0.59 0.10 0.01 0.00
-3.6: 0.84 0.54 0.08 0.02 0.00
-3.4: 0.82 0.55 0.05 0.02 0.00
-3.2: 0.95 0.64 0.06 0.02 0.00
-3.0: 0.74 0.52 0.03 0.02 0.00
-2.8: 0.77 0.56 0.02 0.02 0.00
-2.6: 0.81 0.59 0.01 0.03 0.00
-2.4: 0.95 0.70 0.01 0.03 0.00
-2.2: 0.92 0.69 0.01 0.03 0.00
-2.0: 0.97 0.74 0.01 0.03 0.00
-1.8: 1.19 0.93 0.01 0.03 0.00
-1.6: 1.42 1.13 0.01 0.02 0.00
-1.4: 1.40 1.13 0.00 0.02 0.00
-1.2: 1.33 1.09 0.00 0.02 0.00
-1.0: 1.64 1.36 0.00 0.01 0.00
-0.8: 1.87 1.58 0.00 0.01 0.00
-0.6: 1.50 1.27 0.00 0.01 0.00
-0.4: 1.16 0.99 0.00 0.01 0.00
-0.2: 0.80 0.68 0.00 0.00 0.00
0.0: 0.66 0.55 0.00 0.00 0.00
0.2: 0.04 0.03 0.00 0.00 0.00
2.8: 0.01 0.00 0.01 0.00 0.00
3.0: 0.32 0.06 0.24 0.00 0.00
3.2: 0.92 0.17 0.67 0.00 0.00
3.4: 0.33 0.06 0.24 0.00 0.00
3.6: 0.30 0.06 0.21 0.00 0.00
3.8: 0.43 0.11 0.24 0.00 0.05
4.0: 0.22 0.08 0.04 0.01 0.08
4.2: 0.19 0.08 0.01 0.01 0.09
4.4: 0.02 0.01 0.00 0.00 0.01
5.8: 0.09 0.02 0.06 0.00 0.00
6.0: 0.44 0.10 0.29 0.01 0.00
6.2: 0.63 0.14 0.42 0.01 0.00
6.4: 0.09 0.02 0.06 0.00 0.00
6.6: 0.01 0.00 0.01 0.00 0.00
6.8: 0.19 0.04 0.13 0.00 0.00
7.0: 0.05 0.01 0.03 0.00 0.00
8.8: 0.04 0.00 0.00 0.03 0.00
9.0: 0.31 0.02 0.00 0.22 0.00
9.2: 0.28 0.02 0.00 0.20 0.00
9.4: 0.13 0.01 0.00 0.09 0.00
9.6: 0.15 0.01 0.00 0.09 0.00
9.8: 0.28 0.02 0.00 0.17 0.00
10.0: 0.35 0.03 0.00 0.20 0.00
10.2: 0.24 0.02 0.00 0.10 0.00
10.4: 0.27 0.03 0.00 0.12 0.00
10.6: 0.45 0.04 0.00 0.23 0.00
10.8: 0.41 0.04 0.00 0.22 0.00
11.0: 0.41 0.04 0.00 0.20 0.00
11.2: 0.35 0.04 0.00 0.16 0.00
11.4: 0.34 0.04 0.00 0.14 0.00
11.6: 0.29 0.04 0.00 0.12 0.00
11.8: 0.33 0.04 0.00 0.13 0.00
12.0: 0.25 0.03 0.00 0.10 0.00
12.2: 0.29 0.04 0.00 0.10 0.00
12.4: 0.20 0.03 0.00 0.06 0.00
12.6: 0.20 0.03 0.00 0.04 0.00
12.8: 0.27 0.04 0.00 0.05 0.00
13.0: 0.19 0.03 0.00 0.03 0.00
13.2: 0.10 0.01 0.00 0.01 0.00
13.4: 0.16 0.02 0.00 0.01 0.00
13.6: 0.15 0.02 0.00 0.01 0.00
13.8: 0.23 0.03 0.00 0.01 0.00
14.0: 0.17 0.02 0.00 0.01 0.00

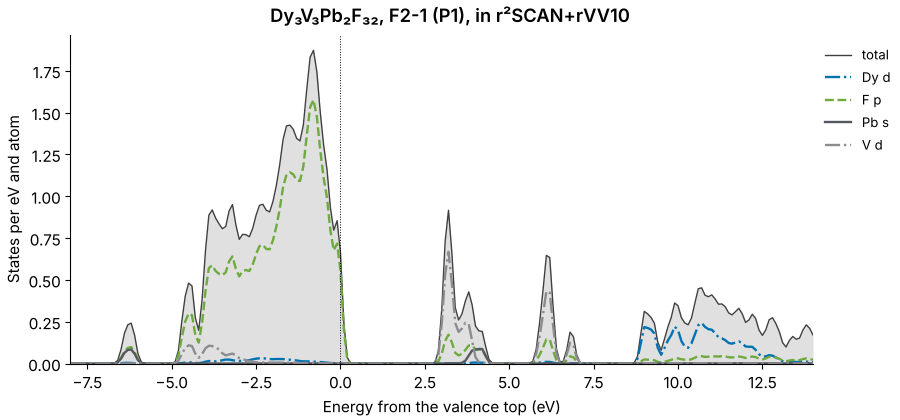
Density of states of F2-1, smeared by 0.1 eV. The gap on the k-mesh is 3.02 eV. The valence top has most weight on F p, and the conduction bottom on V d. No bands along a path were calculated for this cell of 40 atoms.

F2-2, an ordering of polymorph S1, has 40 atoms in the cell that was calculated.
Its relaxation, from the learned potential's structure, with the volume in Å³/atom, the pressure in GPa, the largest force in eV/Å and the energy in meV/atom above the last step's:
13.152 -0.06 0.034 +0.02
12.891 +0.50 0.071 +0.62
13.131 +0.04 0.072 +0.06
13.150 -0.04 0.011 0.00
Relaxed:
P1; a 5.050, b 7.428, c 14.715, α 77.9, β 80.3, γ 79.7
Dy 0.745 0.662 0.981
Dy 0.544 0.708 0.398
Dy 0.126 0.779 0.190
V 0.012 0.454 0.598
V 0.400 0.241 0.941
V 0.278 0.857 0.771
Pb 0.531 0.233 0.201
Pb 0.932 0.153 0.415
F 0.298 0.570 0.535
F 0.668 0.405 0.417
F 0.152 0.909 0.666
F 0.332 0.992 0.244
F 0.017 0.740 0.056
F 0.210 0.661 0.335
F 0.414 0.786 0.892
F 0.145 0.108 0.969
F 0.252 0.474 0.185
F 0.782 0.949 0.353
F 0.412 0.630 0.756
F 0.646 0.399 0.935
F 0.749 0.419 0.101
F 0.739 0.684 0.257
F 0.971 0.746 0.840
F 0.936 0.600 0.677
F 0.150 0.446 0.952
F 0.657 0.049 0.948
F 0.101 0.301 0.504
F 0.422 0.273 0.823
F 0.313 0.245 0.341
F 0.847 0.041 0.153
F 0.820 0.630 0.512
F 0.482 0.793 0.087
F 0.852 0.271 0.271
F 0.729 0.348 0.635
F 0.233 0.927 0.450
F 0.088 0.054 0.809
F 0.568 0.953 0.731
F 0.688 0.048 0.527
F 0.226 0.292 0.661
F 0.379 0.211 0.076
Dy has 7 F at 2.12–2.40 Å; V has 6 F at 1.69–1.94 Å; Pb has 7 F at 1.99–2.23 Å.
By those neighbours, the Dy polyhedra share corners with one another and form chains; no two V share an anion; the Pb polyhedra share corners with one another and form chains. All the bonds between cations and anions together form sheets.

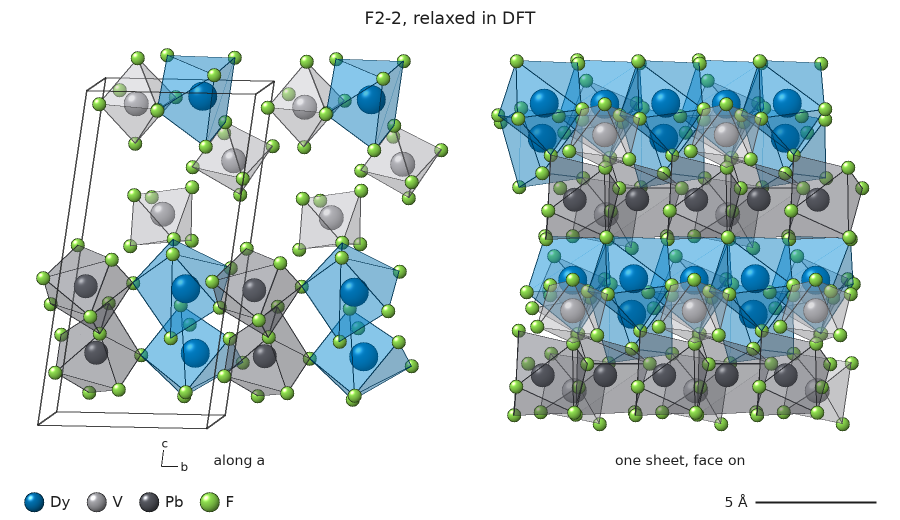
F2-2, relaxed in DFT, seen along a (left) and as one sheet, face on (right), with its conventional cell outlined. Polyhedra are drawn round Dy, V and Pb.

Volume 13.15 Å³/atom. Energy +8.8 meV/atom above DFT's lowest, where the learned potential had +9.2 above its own lowest of these.
On the final k-mesh, 5×3×2, the largest force is 0.011 eV/Å.
The gap is 2.47 eV, and direct to within 0.005 eV.
The valence top lies at k = (0.000, 0.000, 0.500) in the calculated cell's axes, and is 97% F p. Its inverse masses along x, y and z are 0.83, 0.00 and 0.00 per electron mass.
The conduction bottom lies at k = (0.000, 0.333, 0.000) in the calculated cell's axes, and is 80% V d and 18% F p. Its inverse masses along x, y and z are 0.24, 0.00 and 0.01 per electron mass.
The relaxation and the bands in r²SCAN+rVV10 took 1119 s on 60 CPU cores (Intel(R) Xeon(R) Processor), not counting earlier runs of it.
The density of states per eV and atom, smeared by 0.1 eV, against the energy in eV from the valence top. An orbital's share counts only what lies in the atoms' spheres. Energies with no states are left out. Columns: total, F p, V d, Dy d, Pb s.
-7.6: 0.01 0.00 0.00 0.00 0.00
-7.4: 0.10 0.04 0.00 0.00 0.04
-7.2: 0.10 0.04 0.00 0.00 0.04
-7.0: 0.03 0.01 0.00 0.00 0.01
-6.8: 0.05 0.02 0.00 0.00 0.02
-6.6: 0.10 0.04 0.00 0.00 0.03
-6.4: 0.09 0.04 0.00 0.00 0.03
-6.2: 0.01 0.00 0.00 0.00 0.00
-5.4: 0.03 0.02 0.01 0.00 0.00
-5.2: 0.29 0.18 0.06 0.00 0.00
-5.0: 0.31 0.19 0.07 0.00 0.00
-4.8: 0.40 0.25 0.08 0.00 0.00
-4.6: 0.39 0.25 0.05 0.00 0.00
-4.4: 0.78 0.49 0.10 0.01 0.00
-4.2: 0.85 0.54 0.11 0.01 0.00
-4.0: 0.81 0.53 0.07 0.01 0.00
-3.8: 0.73 0.50 0.04 0.01 0.00
-3.6: 0.82 0.56 0.05 0.01 0.00
-3.4: 0.71 0.50 0.04 0.01 0.00
-3.2: 0.67 0.48 0.02 0.01 0.00
-3.0: 0.76 0.56 0.01 0.02 0.00
-2.8: 0.96 0.72 0.01 0.03 0.00
-2.6: 1.00 0.75 0.01 0.03 0.00
-2.4: 1.13 0.87 0.01 0.04 0.00
-2.2: 1.27 0.99 0.01 0.04 0.00
-2.0: 1.31 1.05 0.00 0.03 0.00
-1.8: 1.36 1.10 0.00 0.02 0.00
-1.6: 1.37 1.12 0.00 0.02 0.00
-1.4: 1.67 1.38 0.00 0.02 0.00
-1.2: 1.65 1.39 0.00 0.01 0.00
-1.0: 1.33 1.13 0.00 0.01 0.00
-0.8: 1.19 1.00 0.00 0.01 0.00
-0.6: 1.01 0.85 0.00 0.01 0.00
-0.4: 0.53 0.44 0.00 0.00 0.00
-0.2: 0.11 0.09 0.00 0.00 0.00
0.0: 0.06 0.05 0.00 0.00 0.00
0.2: 0.01 0.00 0.00 0.00 0.00
2.4: 0.16 0.03 0.11 0.00 0.00
2.6: 0.60 0.12 0.42 0.00 0.01
2.8: 0.63 0.13 0.41 0.00 0.03
3.0: 0.32 0.07 0.19 0.00 0.03
3.2: 0.40 0.09 0.24 0.00 0.03
3.4: 0.36 0.08 0.23 0.00 0.02
3.6: 0.12 0.04 0.03 0.00 0.04
3.8: 0.12 0.05 0.00 0.00 0.06
4.0: 0.05 0.02 0.00 0.00 0.02
5.2: 0.03 0.01 0.02 0.00 0.00
5.4: 0.27 0.06 0.18 0.00 0.00
5.6: 0.38 0.09 0.25 0.01 0.00
5.8: 0.48 0.11 0.32 0.01 0.00
6.0: 0.10 0.02 0.06 0.00 0.00
6.2: 0.02 0.01 0.02 0.00 0.00
6.4: 0.20 0.05 0.13 0.00 0.00
6.6: 0.03 0.01 0.02 0.00 0.00
8.4: 0.01 0.00 0.00 0.00 0.00
8.6: 0.15 0.01 0.00 0.10 0.00
8.8: 0.24 0.02 0.00 0.18 0.00
9.0: 0.31 0.02 0.00 0.22 0.00
9.2: 0.36 0.03 0.00 0.25 0.00
9.4: 0.25 0.02 0.00 0.15 0.00
9.6: 0.21 0.02 0.00 0.11 0.00
9.8: 0.25 0.02 0.00 0.10 0.00
10.0: 0.34 0.03 0.00 0.13 0.00
10.2: 0.37 0.04 0.00 0.17 0.00
10.4: 0.35 0.04 0.00 0.16 0.00
10.6: 0.34 0.04 0.00 0.15 0.00
10.8: 0.36 0.04 0.00 0.16 0.00
11.0: 0.30 0.04 0.00 0.11 0.00
11.2: 0.37 0.04 0.00 0.15 0.00
11.4: 0.32 0.04 0.00 0.12 0.00
11.6: 0.25 0.03 0.00 0.08 0.00
11.8: 0.29 0.04 0.00 0.10 0.00
12.0: 0.24 0.03 0.00 0.08 0.00
12.2: 0.21 0.03 0.00 0.05 0.00
12.4: 0.26 0.04 0.00 0.06 0.00
12.6: 0.24 0.04 0.00 0.06 0.00
12.8: 0.16 0.02 0.00 0.04 0.00
13.0: 0.14 0.02 0.00 0.02 0.00
13.2: 0.18 0.02 0.00 0.02 0.00
13.4: 0.18 0.02 0.00 0.01 0.00
13.6: 0.21 0.03 0.00 0.01 0.00
13.8: 0.19 0.02 0.00 0.01 0.00
14.0: 0.18 0.02 0.00 0.01 0.00

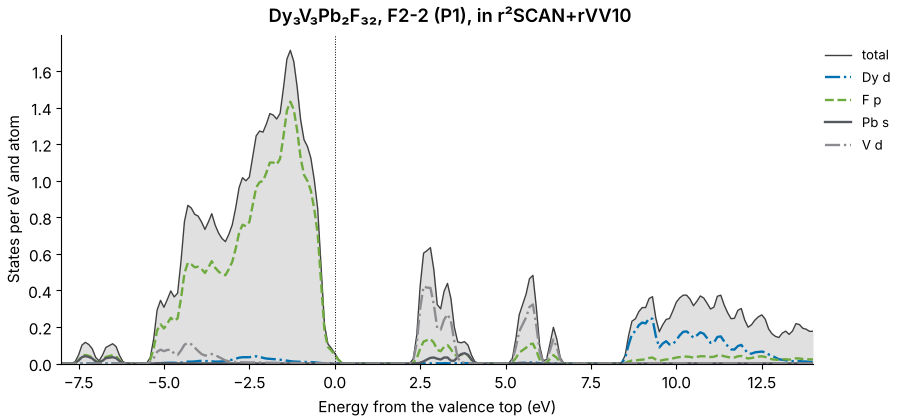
Density of states of F2-2, smeared by 0.1 eV. The gap on the k-mesh is 2.47 eV. The valence top has most weight on F p, and the conduction bottom on V d. No bands along a path were calculated for this cell of 40 atoms.

F3-1, one ordering of polymorph F3, has 40 atoms in the cell that was calculated.
Its relaxation, from the learned potential's structure, with the volume in Å³/atom, the pressure in GPa, the largest force in eV/Å and the energy in meV/atom above the last step's:
13.084 +0.01 0.014 0.00
12.824 +0.60 0.048 +0.55
13.098 -0.02 0.013 0.00
Relaxed:
P1; a 5.457, b 7.422, c 14.026, α 96.2, β 99.8, γ 108.2
Dy 0.966 0.298 0.984
Dy 0.178 0.314 0.391
Dy 0.029 0.725 0.212
V 0.857 0.512 0.600
V 0.614 0.723 0.950
V 0.294 0.104 0.775
Pb 0.522 0.211 0.199
Pb 0.672 0.861 0.439
F 0.532 0.361 0.525
F 0.382 0.502 0.969
F 0.064 0.030 0.666
F 0.107 0.535 0.103
F 0.763 0.176 0.101
F 0.877 0.676 0.498
F 0.838 0.949 0.938
F 0.237 0.179 0.069
F 0.632 0.482 0.157
F 0.324 0.866 0.349
F 0.525 0.023 0.735
F 0.830 0.580 0.935
F 0.792 0.787 0.081
F 0.152 0.097 0.253
F 0.550 0.194 0.899
F 0.856 0.363 0.683
F 0.027 0.468 0.284
F 0.395 0.831 0.980
F 0.748 0.768 0.306
F 0.491 0.679 0.826
F 0.611 0.024 0.547
F 0.388 0.909 0.165
F 0.371 0.621 0.460
F 0.148 0.895 0.819
F 0.976 0.373 0.513
F 0.176 0.658 0.647
F 0.062 0.049 0.458
F 0.080 0.208 0.843
F 0.422 0.335 0.750
F 0.526 0.402 0.326
F 0.712 0.656 0.655
F 0.745 0.141 0.324
Dy has 7 or 8 F at 2.14–2.55 Å (uncounted ones from 2.60); V has 6 F at 1.70–1.97 Å; Pb has 6 or 7 F at 1.98–2.23 Å.
By those neighbours, the Dy polyhedra share corners with one another and form isolated groups; no two V share an anion; no two Pb share an anion. All the bonds between cations and anions together form sheets.

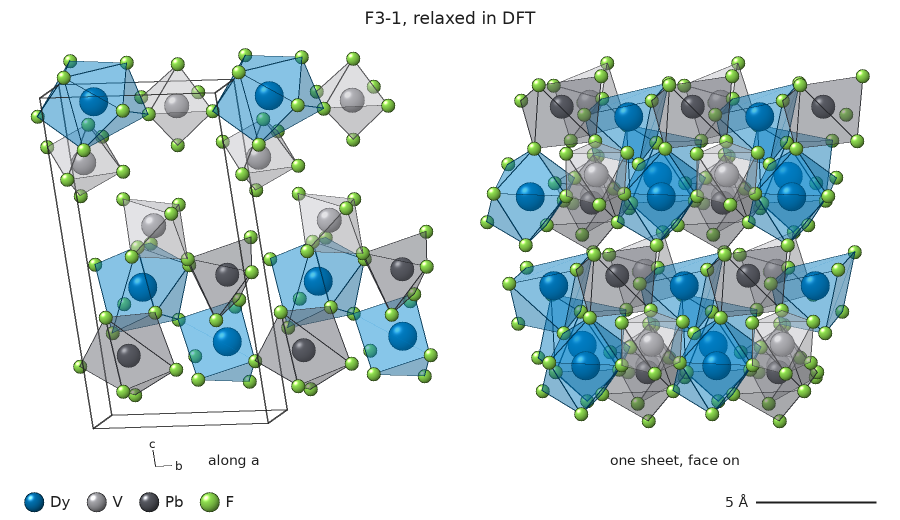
F3-1, relaxed in DFT, seen along a (left) and as one sheet, face on (right), with its conventional cell outlined. Polyhedra are drawn round Dy, V and Pb.

Volume 13.10 Å³/atom. Energy +3.1 meV/atom above DFT's lowest, where the learned potential had +3.3 above its own lowest of these.
On the final k-mesh, 5×4×2, the largest force is 0.015 eV/Å.
The gap is 3.08 eV, and direct to within 0.005 eV.
The valence top lies at k = (0.200, 0.500, 0.000) in the calculated cell's axes, and is 98% F p. Its inverse masses along x, y and z are 0.05, 0.07 and 0.01 per electron mass.
The conduction bottom lies at k = (0.000, 0.500, 0.500) in the calculated cell's axes, and is 80% V d and 18% F p. Its inverse masses along x, y and z are 0.09, 0.03 and 0.01 per electron mass.
The relaxation and the bands in r²SCAN+rVV10 took 1244 s on 60 CPU cores (Intel(R) Xeon(R) Processor), not counting earlier runs of it.
The density of states per eV and atom, smeared by 0.1 eV, against the energy in eV from the valence top. An orbital's share counts only what lies in the atoms' spheres. Energies with no states are left out. Columns: total, F p, V d, Dy d, Pb s.
-6.4: 0.02 0.01 0.00 0.00 0.01
-6.2: 0.22 0.09 0.00 0.00 0.08
-6.0: 0.22 0.09 0.00 0.00 0.08
-5.8: 0.04 0.02 0.00 0.00 0.02
-4.8: 0.03 0.02 0.01 0.00 0.00
-4.6: 0.38 0.24 0.08 0.01 0.00
-4.4: 0.48 0.30 0.11 0.01 0.00
-4.2: 0.16 0.10 0.04 0.00 0.00
-4.0: 0.58 0.37 0.09 0.01 0.00
-3.8: 0.98 0.63 0.11 0.01 0.00
-3.6: 0.79 0.50 0.09 0.01 0.00
-3.4: 0.48 0.32 0.03 0.01 0.00
-3.2: 0.98 0.66 0.05 0.02 0.00
-3.0: 0.95 0.65 0.05 0.02 0.00
-2.8: 0.78 0.56 0.02 0.02 0.00
-2.6: 0.71 0.53 0.01 0.02 0.00
-2.4: 0.81 0.60 0.01 0.03 0.00
-2.2: 0.86 0.63 0.01 0.03 0.00
-2.0: 0.98 0.74 0.01 0.03 0.00
-1.8: 1.25 0.96 0.01 0.03 0.00
-1.6: 1.35 1.06 0.01 0.03 0.00
-1.4: 1.32 1.06 0.00 0.02 0.00
-1.2: 1.20 0.97 0.00 0.02 0.00
-1.0: 1.45 1.19 0.00 0.01 0.00
-0.8: 1.74 1.46 0.01 0.01 0.00
-0.6: 1.62 1.36 0.00 0.01 0.00
-0.4: 1.48 1.25 0.00 0.01 0.00
-0.2: 1.32 1.12 0.00 0.00 0.00
0.0: 0.78 0.66 0.00 0.00 0.00
0.2: 0.04 0.04 0.00 0.00 0.00
3.0: 0.27 0.05 0.20 0.00 0.00
3.2: 0.96 0.18 0.70 0.00 0.00
3.4: 0.35 0.07 0.25 0.00 0.00
3.6: 0.31 0.06 0.23 0.00 0.00
3.8: 0.35 0.08 0.24 0.00 0.01
4.0: 0.14 0.05 0.02 0.00 0.05
4.2: 0.15 0.07 0.00 0.00 0.07
4.4: 0.20 0.09 0.01 0.00 0.09
4.6: 0.02 0.01 0.00 0.00 0.01
5.8: 0.21 0.05 0.14 0.00 0.00
6.0: 0.37 0.08 0.24 0.01 0.00
6.2: 0.56 0.13 0.38 0.01 0.00
6.4: 0.11 0.03 0.08 0.00 0.00
6.6: 0.01 0.00 0.00 0.00 0.00
6.8: 0.16 0.04 0.11 0.00 0.00
7.0: 0.08 0.02 0.06 0.00 0.00
8.8: 0.03 0.00 0.00 0.02 0.00
9.0: 0.35 0.03 0.00 0.25 0.00
9.2: 0.19 0.02 0.00 0.13 0.00
9.4: 0.17 0.02 0.00 0.12 0.00
9.6: 0.07 0.01 0.00 0.03 0.00
9.8: 0.17 0.01 0.00 0.07 0.00
10.0: 0.27 0.02 0.00 0.15 0.00
10.2: 0.36 0.03 0.00 0.19 0.00
10.4: 0.35 0.03 0.00 0.18 0.00
10.6: 0.40 0.04 0.00 0.22 0.00
10.8: 0.35 0.03 0.00 0.18 0.00
11.0: 0.37 0.04 0.00 0.19 0.00
11.2: 0.37 0.04 0.00 0.18 0.00
11.4: 0.33 0.04 0.00 0.16 0.00
11.6: 0.37 0.04 0.00 0.18 0.00
11.8: 0.32 0.04 0.00 0.15 0.00
12.0: 0.25 0.03 0.00 0.11 0.00
12.2: 0.22 0.03 0.00 0.09 0.00
12.4: 0.22 0.03 0.00 0.06 0.00
12.6: 0.23 0.03 0.00 0.06 0.00
12.8: 0.22 0.03 0.00 0.04 0.00
13.0: 0.23 0.03 0.00 0.03 0.00
13.2: 0.20 0.03 0.00 0.02 0.00
13.4: 0.16 0.02 0.00 0.01 0.00
13.6: 0.13 0.02 0.00 0.01 0.00
13.8: 0.20 0.03 0.00 0.01 0.00
14.0: 0.24 0.03 0.00 0.01 0.00

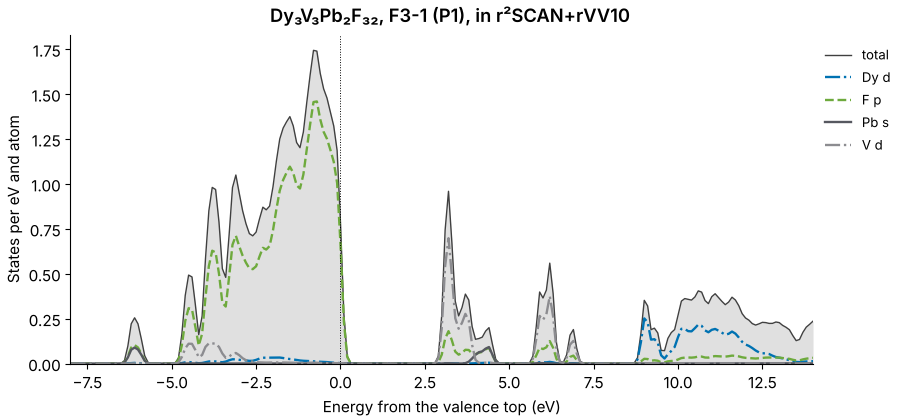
Density of states of F3-1, smeared by 0.1 eV. The gap on the k-mesh is 3.08 eV. The valence top has most weight on F p, and the conduction bottom on V d. No bands along a path were calculated for this cell of 40 atoms.

F3-2, an ordering of polymorph F3, has 40 atoms in the cell that was calculated.
Relaxed:
P1; a 5.424, b 7.495, c 13.968, α 95.1, β 100.0, γ 109.0
Dy 0.969 0.289 0.986
Dy 0.183 0.305 0.395
Dy 0.528 0.207 0.205
V 0.871 0.520 0.600
V 0.619 0.727 0.951
V 0.292 0.112 0.772
Pb 0.011 0.703 0.207
Pb 0.677 0.858 0.432
F 0.541 0.361 0.528
F 0.381 0.508 0.971
F 0.049 0.038 0.666
F 0.124 0.527 0.112
F 0.755 0.172 0.095
F 0.881 0.670 0.491
F 0.849 0.950 0.938
F 0.245 0.188 0.071
F 0.643 0.493 0.150
F 0.279 0.822 0.341
F 0.523 0.038 0.727
F 0.841 0.593 0.946
F 0.803 0.805 0.088
F 0.144 0.094 0.263
F 0.559 0.202 0.894
F 0.874 0.381 0.689
F 0.984 0.440 0.282
F 0.404 0.835 0.982
F 0.744 0.767 0.294
F 0.497 0.683 0.827
F 0.596 0.014 0.536
F 0.345 0.886 0.167
F 0.379 0.619 0.459
F 0.158 0.901 0.818
F 0.993 0.375 0.520
F 0.192 0.672 0.644
F 0.080 0.036 0.463
F 0.084 0.210 0.844
F 0.416 0.344 0.745
F 0.514 0.411 0.326
F 0.722 0.662 0.651
F 0.726 0.118 0.346
Dy has 7 or 8 F at 2.12–2.50 Å; V has 6 F at 1.70–1.96 Å; Pb has 7 F at 1.98–2.34 Å.
By those neighbours, the Dy polyhedra share corners and edges with one another and form chains; no two V share an anion; the Pb polyhedra share corners with one another and form chains. All the bonds between cations and anions together form sheets.
Volume 13.05 Å³/atom. Energy +14.2 meV/atom above DFT's lowest, where the learned potential had +16.9 above its own lowest of these.
On the final k-mesh, 5×4×2, the largest force is 0.019 eV/Å.
The gap is 2.50 eV, and direct to within 0.005 eV.
The valence top lies at k = (0.000, 0.500, 0.500) in the calculated cell's axes, and is 99% F p. Its inverse masses along x, y and z are 0.70, 0.01 and 0.01 per electron mass.
The conduction bottom lies at k = (0.000, 0.000, 0.500) in the calculated cell's axes, and is 59% V d, 25% F p and 12% Pb s. Its inverse masses along x, y and z are 0.24, 0.09 and 0.02 per electron mass.
The relaxation and the bands in r²SCAN+rVV10 took 820 s on 60 CPU cores (Intel(R) Xeon(R) Processor), not counting earlier runs of it.

S1, an ordered state, has 40 atoms in the cell that was calculated.
Its relaxation, from the learned potential's structure, with the volume in Å³/atom, the pressure in GPa, the largest force in eV/Å and the energy in meV/atom above the last step's:
13.106 +0.06 0.038 +0.01
13.369 -0.59 0.086 +0.51
13.130 0.00 0.014 0.00
Relaxed:
P1; a 5.087, b 7.441, c 14.677, α 76.1, β 80.5, γ 79.1
Dy 0.019 0.339 0.013
Dy 0.250 0.266 0.603
Dy 0.224 0.776 0.785
V 0.781 0.518 0.399
V 0.364 0.750 0.050
V 0.494 0.125 0.222
Pb 0.637 0.226 0.808
Pb 0.849 0.823 0.580
F 0.966 0.344 0.493
F 0.022 0.570 0.894
F 0.624 0.058 0.328
F 0.759 0.241 0.938
F 0.292 0.194 0.904
F 0.704 0.685 0.483
F 0.355 0.210 0.100
F 0.114 0.948 0.049
F 0.507 0.508 0.811
F 0.890 0.715 0.724
F 0.209 0.024 0.261
F 0.607 0.540 0.036
F 0.357 0.791 0.919
F 0.014 0.304 0.743
F 0.111 0.593 0.063
F 0.846 0.354 0.331
F 0.574 0.347 0.664
F 0.625 0.875 0.023
F 0.467 0.753 0.645
F 0.358 0.705 0.169
F 0.103 0.932 0.472
F 0.871 0.964 0.842
F 0.486 0.421 0.467
F 0.684 0.936 0.179
F 0.579 0.073 0.544
F 0.580 0.678 0.326
F 0.033 0.020 0.649
F 0.794 0.244 0.155
F 0.354 0.347 0.241
F 0.116 0.569 0.584
F 0.072 0.611 0.357
F 0.437 0.039 0.745
Dy has 7 or 8 F at 2.14–2.55 Å; V has 6 F at 1.70–1.96 Å; Pb has 7 F at 1.99–2.36 Å.
By those neighbours, the Dy polyhedra share corners and edges with one another and form isolated groups; no two V share an anion; no two Pb share an anion. All the bonds between cations and anions together form sheets.

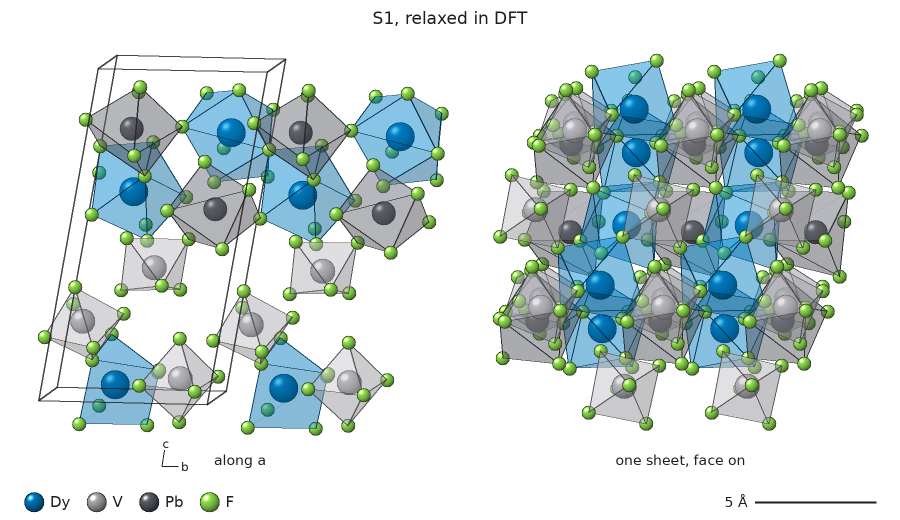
S1, relaxed in DFT, seen along a (left) and as one sheet, face on (right), with its conventional cell outlined. Polyhedra are drawn round Dy, V and Pb.

Volume 13.13 Å³/atom. Energy 0.0 meV/atom above DFT's lowest, where the learned potential had 0.0 above its own lowest of these.
On the final k-mesh, 5×3×2, the largest force is 0.015 eV/Å.
The gap is 3.02 eV, and direct to within 0.005 eV.
The valence top lies at k = (0.000, 0.000, 0.500) in the calculated cell's axes, and is 98% F p. Its inverse masses along x, y and z are 0.07, 0.09 and 0.03 per electron mass.
The conduction bottom lies at k = (0.000, 0.333, 0.000) in the calculated cell's axes, and is 80% V d and 18% F p. Its inverse masses along x, y and z are 0.19, 0.00 and 0.00 per electron mass.
The relaxation and the bands in r²SCAN+rVV10 took 1105 s on 60 CPU cores (AMD EPYC), not counting earlier runs of it.
The bands nearest the valence top, in eV from it:
Γ: -0.35 -0.32 -0.27 -0.19 -0.13 -0.07 -0.03 0.00 3.02 3.12 3.17 3.19 3.23 3.28 3.50 3.71
X: -0.38 -0.32 -0.30 -0.21 -0.11 -0.06 -0.05 -0.04 3.09 3.15 3.17 3.21 3.24 3.35 3.56 3.71
Y: -0.38 -0.32 -0.26 -0.19 -0.14 -0.06 -0.03 0.00 3.02 3.12 3.17 3.19 3.23 3.28 3.51 3.71
Z: -0.35 -0.32 -0.29 -0.19 -0.14 -0.07 -0.04 -0.02 3.02 3.10 3.18 3.21 3.23 3.29 3.50 3.71
R: -0.39 -0.35 -0.31 -0.21 -0.11 -0.06 -0.04 0.00 3.10 3.16 3.17 3.20 3.26 3.35 3.56 3.70
T: -0.35 -0.33 -0.29 -0.19 -0.13 -0.07 -0.05 -0.02 3.02 3.10 3.18 3.21 3.23 3.29 3.50 3.71
U: -0.39 -0.34 -0.32 -0.20 -0.11 -0.06 -0.04 0.00 3.10 3.16 3.17 3.20 3.26 3.35 3.56 3.70
V: -0.38 -0.32 -0.30 -0.20 -0.11 -0.06 -0.05 -0.04 3.09 3.15 3.17 3.21 3.24 3.35 3.56 3.71
0.2 of the way from Γ to X: -0.36 -0.32 -0.28 -0.20 -0.13 -0.07 -0.03 -0.01 3.03 3.12 3.17 3.20 3.24 3.28 3.51 3.71
0.4 of the way from Γ to X: -0.37 -0.33 -0.30 -0.21 -0.12 -0.06 -0.04 -0.01 3.06 3.12 3.17 3.20 3.25 3.29 3.53 3.71
0.6 of the way from Γ to X: -0.38 -0.33 -0.30 -0.21 -0.11 -0.06 -0.05 -0.02 3.08 3.13 3.17 3.21 3.25 3.32 3.54 3.71
0.8 of the way from Γ to X: -0.38 -0.32 -0.30 -0.21 -0.11 -0.06 -0.06 -0.03 3.09 3.15 3.17 3.21 3.24 3.34 3.55 3.71
0.2 of the way from Y to Γ: -0.37 -0.32 -0.26 -0.19 -0.14 -0.06 -0.03 0.00 3.02 3.12 3.17 3.19 3.23 3.28 3.51 3.71
0.4 of the way from Y to Γ: -0.37 -0.32 -0.26 -0.19 -0.14 -0.06 -0.03 0.00 3.02 3.12 3.17 3.19 3.23 3.28 3.51 3.71
0.6 of the way from Y to Γ: -0.36 -0.32 -0.26 -0.19 -0.14 -0.07 -0.03 0.00 3.02 3.12 3.17 3.19 3.23 3.28 3.51 3.71
0.8 of the way from Y to Γ: -0.36 -0.32 -0.27 -0.19 -0.13 -0.07 -0.03 0.00 3.02 3.12 3.17 3.19 3.23 3.28 3.50 3.71
0.2 of the way from Γ to Z: -0.36 -0.32 -0.27 -0.19 -0.13 -0.07 -0.03 0.00 3.02 3.12 3.17 3.20 3.23 3.28 3.50 3.71
0.4 of the way from Γ to Z: -0.37 -0.33 -0.27 -0.19 -0.13 -0.07 -0.03 -0.01 3.02 3.11 3.17 3.20 3.23 3.29 3.50 3.71
0.6 of the way from Γ to Z: -0.36 -0.34 -0.28 -0.19 -0.14 -0.07 -0.04 -0.01 3.02 3.11 3.17 3.20 3.23 3.29 3.50 3.71
0.8 of the way from Γ to Z: -0.35 -0.33 -0.28 -0.19 -0.14 -0.07 -0.04 -0.02 3.02 3.10 3.17 3.20 3.23 3.29 3.50 3.71
0.2 of the way from R to Γ: -0.38 -0.35 -0.32 -0.20 -0.12 -0.06 -0.04 0.00 3.09 3.15 3.17 3.21 3.25 3.34 3.55 3.71
0.4 of the way from R to Γ: -0.37 -0.34 -0.32 -0.20 -0.12 -0.06 -0.04 0.00 3.08 3.14 3.17 3.21 3.25 3.32 3.54 3.71
0.6 of the way from R to Γ: -0.38 -0.33 -0.31 -0.20 -0.12 -0.06 -0.03 0.00 3.06 3.12 3.17 3.20 3.25 3.29 3.53 3.71
0.8 of the way from R to Γ: -0.36 -0.32 -0.28 -0.20 -0.12 -0.07 -0.03 0.00 3.04 3.12 3.17 3.20 3.24 3.28 3.51 3.71
0.2 of the way from Γ to T: -0.35 -0.32 -0.27 -0.19 -0.13 -0.07 -0.03 0.00 3.02 3.12 3.17 3.20 3.23 3.28 3.50 3.71
0.4 of the way from Γ to T: -0.35 -0.33 -0.27 -0.19 -0.13 -0.07 -0.03 -0.01 3.02 3.11 3.17 3.20 3.23 3.28 3.50 3.71
0.6 of the way from Γ to T: -0.35 -0.34 -0.28 -0.19 -0.13 -0.07 -0.04 -0.02 3.02 3.11 3.17 3.20 3.23 3.29 3.50 3.71
0.8 of the way from Γ to T: -0.35 -0.34 -0.28 -0.19 -0.13 -0.07 -0.04 -0.02 3.02 3.10 3.18 3.21 3.23 3.29 3.50 3.71
0.2 of the way from U to Γ: -0.38 -0.34 -0.32 -0.20 -0.11 -0.06 -0.04 0.00 3.09 3.15 3.17 3.21 3.25 3.34 3.55 3.71
0.4 of the way from U to Γ: -0.37 -0.34 -0.32 -0.20 -0.12 -0.06 -0.03 0.00 3.08 3.14 3.17 3.21 3.25 3.32 3.54 3.71
0.6 of the way from U to Γ: -0.38 -0.33 -0.31 -0.20 -0.12 -0.06 -0.04 0.00 3.06 3.12 3.17 3.20 3.25 3.29 3.53 3.71
0.8 of the way from U to Γ: -0.36 -0.32 -0.28 -0.20 -0.13 -0.07 -0.03 0.00 3.04 3.12 3.17 3.20 3.24 3.28 3.51 3.71
0.2 of the way from Γ to V: -0.36 -0.32 -0.28 -0.20 -0.12 -0.07 -0.03 -0.01 3.03 3.12 3.17 3.20 3.24 3.28 3.51 3.71
0.4 of the way from Γ to V: -0.37 -0.33 -0.30 -0.21 -0.12 -0.07 -0.04 -0.01 3.06 3.12 3.17 3.20 3.25 3.29 3.53 3.71
0.6 of the way from Γ to V: -0.38 -0.33 -0.30 -0.21 -0.11 -0.06 -0.05 -0.02 3.08 3.13 3.17 3.21 3.25 3.32 3.54 3.71
0.8 of the way from Γ to V: -0.38 -0.32 -0.30 -0.21 -0.11 -0.06 -0.06 -0.04 3.09 3.15 3.17 3.21 3.24 3.34 3.55 3.71
The density of states per eV and atom, smeared by 0.1 eV, against the energy in eV from the valence top. An orbital's share counts only what lies in the atoms' spheres. Energies with no states are left out. Columns: total, F p, V d, Dy d, Pb s.
-6.6: 0.02 0.01 0.00 0.00 0.01
-6.4: 0.18 0.07 0.00 0.00 0.06
-6.2: 0.24 0.10 0.00 0.00 0.08
-6.0: 0.06 0.03 0.00 0.00 0.02
-4.8: 0.07 0.05 0.02 0.00 0.00
-4.6: 0.40 0.25 0.09 0.01 0.00
-4.4: 0.47 0.29 0.11 0.01 0.00
-4.2: 0.20 0.12 0.03 0.00 0.00
-4.0: 0.66 0.42 0.09 0.01 0.00
-3.8: 0.92 0.59 0.11 0.01 0.00
-3.6: 0.83 0.54 0.09 0.01 0.00
-3.4: 0.82 0.54 0.05 0.02 0.00
-3.2: 0.96 0.64 0.06 0.02 0.00
-3.0: 0.75 0.52 0.03 0.02 0.00
-2.8: 0.77 0.56 0.02 0.02 0.00
-2.6: 0.80 0.59 0.01 0.02 0.00
-2.4: 0.94 0.70 0.01 0.03 0.00
-2.2: 0.92 0.69 0.01 0.03 0.00
-2.0: 0.97 0.73 0.01 0.03 0.00
-1.8: 1.18 0.92 0.01 0.03 0.00
-1.6: 1.42 1.13 0.01 0.03 0.00
-1.4: 1.40 1.13 0.00 0.02 0.00
-1.2: 1.33 1.09 0.00 0.02 0.00
-1.0: 1.63 1.35 0.00 0.01 0.00
-0.8: 1.88 1.58 0.00 0.01 0.00
-0.6: 1.51 1.28 0.00 0.01 0.00
-0.4: 1.17 1.00 0.00 0.01 0.00
-0.2: 0.81 0.68 0.00 0.00 0.00
0.0: 0.67 0.56 0.00 0.00 0.00
0.2: 0.04 0.03 0.00 0.00 0.00
2.8: 0.01 0.00 0.01 0.00 0.00
3.0: 0.32 0.06 0.24 0.00 0.00
3.2: 0.91 0.17 0.67 0.00 0.00
3.4: 0.33 0.06 0.24 0.00 0.00
3.6: 0.30 0.06 0.21 0.00 0.00
3.8: 0.43 0.11 0.24 0.00 0.05
4.0: 0.23 0.09 0.04 0.01 0.09
4.2: 0.19 0.08 0.01 0.01 0.09
4.4: 0.02 0.01 0.00 0.00 0.01
5.8: 0.09 0.02 0.06 0.00 0.00
6.0: 0.45 0.10 0.30 0.01 0.00
6.2: 0.63 0.14 0.42 0.01 0.00
6.4: 0.08 0.02 0.05 0.00 0.00
6.6: 0.01 0.00 0.01 0.00 0.00
6.8: 0.19 0.04 0.12 0.00 0.00
7.0: 0.05 0.01 0.03 0.00 0.00
8.8: 0.04 0.00 0.00 0.03 0.00
9.0: 0.31 0.02 0.00 0.22 0.00
9.2: 0.28 0.02 0.00 0.20 0.00
9.4: 0.13 0.01 0.00 0.10 0.00
9.6: 0.15 0.01 0.00 0.09 0.00
9.8: 0.28 0.02 0.00 0.17 0.00
10.0: 0.34 0.03 0.00 0.20 0.00
10.2: 0.24 0.02 0.00 0.10 0.00
10.4: 0.27 0.03 0.00 0.12 0.00
10.6: 0.45 0.04 0.00 0.23 0.00
10.8: 0.41 0.04 0.00 0.22 0.00
11.0: 0.41 0.04 0.00 0.20 0.00
11.2: 0.35 0.04 0.00 0.16 0.00
11.4: 0.34 0.04 0.00 0.14 0.00
11.6: 0.29 0.04 0.00 0.12 0.00
11.8: 0.33 0.04 0.00 0.13 0.00
12.0: 0.25 0.03 0.00 0.10 0.00
12.2: 0.30 0.04 0.00 0.10 0.00
12.4: 0.20 0.03 0.00 0.06 0.00
12.6: 0.20 0.03 0.00 0.04 0.00
12.8: 0.27 0.04 0.00 0.05 0.00
13.0: 0.19 0.03 0.00 0.03 0.00
13.2: 0.10 0.01 0.00 0.01 0.00
13.4: 0.16 0.02 0.00 0.01 0.00
13.6: 0.16 0.02 0.00 0.01 0.00
13.8: 0.23 0.03 0.00 0.01 0.00
14.0: 0.17 0.02 0.00 0.01 0.00

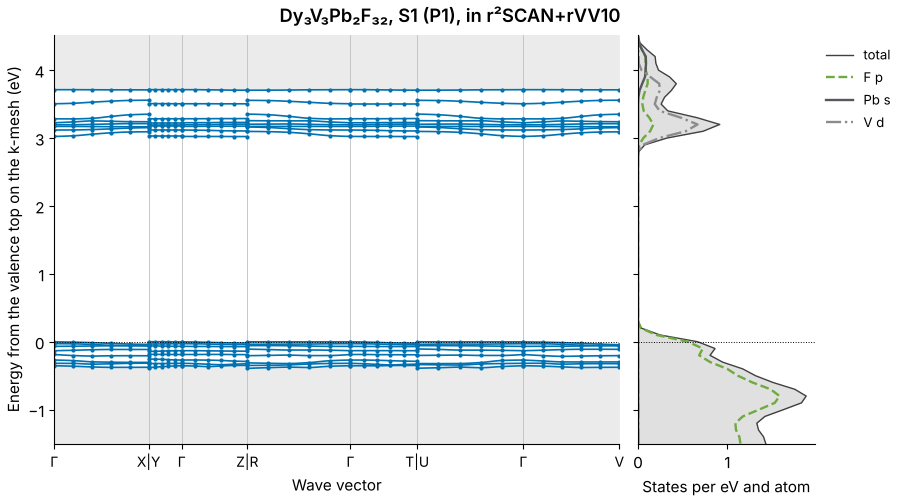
Bands and density of states of S1, in its cell of 40 atoms. The gap is 3.02 eV and direct to within 0.005 eV. The valence top lies at k = (0.00, 0.00, 0.50) in the calculated cell's axes with most weight on F p, and the conduction bottom at k = (0.00, 0.33, 0.00) in the calculated cell's axes with most on V d. Dots are calculated levels and lines join them in order of energy; only 16 bands round the valence top were kept, and any others lie in the grey areas.

S10, an ordered state, has 40 atoms in the cell that was calculated.
Its relaxation, from the learned potential's structure, with the volume in Å³/atom, the pressure in GPa, the largest force in eV/Å and the energy in meV/atom above the last step's:
13.454 +1.15 0.775 +4.53
13.186 +1.76 0.783 +4.40
13.222 +0.15 0.111 +0.49
13.242 -0.02 0.163 +0.78
13.222 +0.16 0.106 +0.42
13.488 -0.45 0.149 +0.84
13.140 +0.18 0.066 +0.25
13.101 +0.11 0.061 +0.08
13.107 +0.05 0.034 0.00
Relaxed:
P1; a 5.430, b 6.873, c 14.220, α 87.6, β 86.8, γ 81.9
Dy 0.133 0.264 0.184
Dy 0.634 0.420 0.975
Dy 0.198 0.577 0.430
V 0.190 0.204 0.791
V 0.635 0.682 0.636
V 0.926 0.157 0.452
Pb 0.002 0.848 0.008
Pb 0.707 0.781 0.231
F 0.187 0.422 0.728
F 0.490 0.730 0.357
F 0.963 0.772 0.335
F 0.817 0.781 0.709
F 0.345 0.303 0.889
F 0.829 0.684 0.919
F 0.846 0.047 0.186
F 0.664 0.093 0.405
F 0.077 0.126 0.337
F 0.271 0.431 0.297
F 0.039 0.100 0.708
F 0.957 0.398 0.056
F 0.725 0.085 0.987
F 0.359 0.751 0.699
F 0.392 0.985 0.219
F 0.081 0.920 0.486
F 0.581 0.885 0.558
F 0.457 0.560 0.545
F 0.150 0.986 0.871
F 0.922 0.602 0.558
F 0.784 0.475 0.233
F 0.676 0.449 0.690
F 0.209 0.259 0.485
F 0.211 0.048 0.054
F 0.482 0.101 0.753
F 0.449 0.358 0.106
F 0.838 0.413 0.415
F 0.785 0.200 0.561
F 0.649 0.750 0.086
F 0.082 0.708 0.144
F 0.893 0.313 0.852
F 0.319 0.660 0.963
Dy has 7 or 8 F at 2.13–2.50 Å; V has 6 F at 1.70–1.94 Å; Pb has 7 F at 2.05–2.33 Å.
By those neighbours, the Dy polyhedra share corners with one another and form chains; no two V share an anion; the Pb polyhedra share edges with one another and form isolated groups. All the bonds between cations and anions together form sheets.

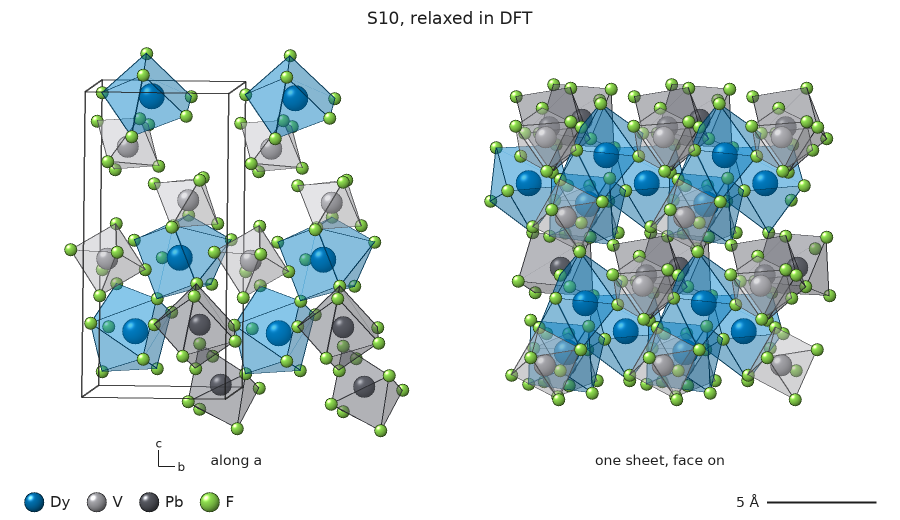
S10, relaxed in DFT, seen along a (left) and as one sheet, face on (right), with its conventional cell outlined. Polyhedra are drawn round Dy, V and Pb.

Volume 13.11 Å³/atom. Energy +2.8 meV/atom above DFT's lowest, where the learned potential had +3.8 above its own lowest of these.
On the final k-mesh, 4×4×2, the largest force is 0.035 eV/Å.
The gap is 2.91 eV, and direct to within 0.005 eV.
The valence top lies at k = (0.000, 0.000, 0.500) in the calculated cell's axes, and is 98% F p. Its inverse masses along x, y and z are 0.08, 0.26 and 0.02 per electron mass.
The conduction bottom lies at k = (0.000, 0.000, 0.000) in the calculated cell's axes, and is 79% V d and 19% F p. Its inverse masses along x, y and z are 0.06, 0.01 and 0.00 per electron mass.
The relaxation and the bands in r²SCAN+rVV10 took 1451 s on 60 CPU cores (AMD EPYC), not counting earlier runs of it.
The density of states per eV and atom, smeared by 0.1 eV, against the energy in eV from the valence top. An orbital's share counts only what lies in the atoms' spheres. Energies with no states are left out. Columns: total, F p, V d, Dy d, Pb s.
-6.6: 0.14 0.05 0.00 0.00 0.05
-6.4: 0.14 0.06 0.00 0.00 0.05
-6.2: 0.19 0.08 0.00 0.00 0.07
-6.0: 0.03 0.01 0.00 0.00 0.01
-4.8: 0.16 0.10 0.04 0.00 0.00
-4.6: 0.39 0.24 0.09 0.01 0.00
-4.4: 0.44 0.27 0.10 0.01 0.00
-4.2: 0.46 0.29 0.07 0.01 0.00
-4.0: 0.76 0.49 0.09 0.01 0.00
-3.8: 0.77 0.50 0.08 0.01 0.00
-3.6: 0.77 0.50 0.07 0.01 0.00
-3.4: 0.77 0.51 0.05 0.02 0.00
-3.2: 0.94 0.64 0.05 0.02 0.00
-3.0: 0.85 0.60 0.03 0.02 0.00
-2.8: 0.64 0.47 0.02 0.01 0.00
-2.6: 0.59 0.44 0.01 0.01 0.00
-2.4: 0.82 0.61 0.01 0.03 0.00
-2.2: 1.06 0.79 0.01 0.04 0.00
-2.0: 1.11 0.85 0.01 0.04 0.00
-1.8: 1.22 0.95 0.01 0.04 0.00
-1.6: 1.36 1.08 0.01 0.03 0.00
-1.4: 1.52 1.23 0.01 0.03 0.00
-1.2: 1.52 1.25 0.01 0.02 0.00
-1.0: 1.58 1.31 0.00 0.01 0.00
-0.8: 1.71 1.44 0.00 0.01 0.00
-0.6: 1.41 1.20 0.00 0.01 0.00
-0.4: 1.37 1.17 0.00 0.01 0.00
-0.2: 0.83 0.71 0.00 0.01 0.00
0.0: 0.40 0.34 0.00 0.00 0.00
0.2: 0.02 0.02 0.00 0.00 0.00
2.8: 0.11 0.02 0.08 0.00 0.00
3.0: 0.55 0.10 0.40 0.00 0.00
3.2: 0.74 0.14 0.54 0.00 0.00
3.4: 0.29 0.06 0.19 0.00 0.01
3.6: 0.46 0.12 0.25 0.00 0.06
3.8: 0.34 0.09 0.18 0.00 0.04
4.0: 0.14 0.06 0.01 0.00 0.07
4.2: 0.11 0.05 0.00 0.00 0.06
5.4: 0.01 0.00 0.00 0.00 0.00
5.6: 0.16 0.04 0.11 0.00 0.00
5.8: 0.08 0.02 0.06 0.00 0.00
6.0: 0.23 0.05 0.16 0.00 0.00
6.2: 0.63 0.14 0.42 0.01 0.00
6.4: 0.13 0.03 0.09 0.00 0.00
6.6: 0.02 0.00 0.01 0.00 0.00
6.8: 0.20 0.05 0.13 0.00 0.00
7.0: 0.04 0.01 0.03 0.00 0.00
8.8: 0.06 0.00 0.00 0.04 0.00
9.0: 0.19 0.01 0.00 0.13 0.00
9.2: 0.19 0.01 0.00 0.13 0.00
9.4: 0.25 0.02 0.00 0.16 0.00
9.6: 0.37 0.03 0.00 0.23 0.00
9.8: 0.19 0.02 0.00 0.10 0.00
10.0: 0.25 0.02 0.00 0.14 0.00
10.2: 0.30 0.03 0.00 0.15 0.00
10.4: 0.38 0.04 0.00 0.19 0.00
10.6: 0.38 0.04 0.00 0.19 0.00
10.8: 0.38 0.04 0.00 0.18 0.00
11.0: 0.34 0.04 0.00 0.18 0.00
11.2: 0.31 0.03 0.00 0.15 0.00
11.4: 0.33 0.04 0.00 0.15 0.00
11.6: 0.29 0.04 0.00 0.12 0.00
11.8: 0.30 0.04 0.00 0.12 0.00
12.0: 0.27 0.04 0.00 0.11 0.00
12.2: 0.24 0.03 0.00 0.08 0.00
12.4: 0.26 0.04 0.00 0.07 0.00
12.6: 0.23 0.03 0.00 0.06 0.00
12.8: 0.22 0.03 0.00 0.05 0.00
13.0: 0.22 0.03 0.00 0.04 0.00
13.2: 0.18 0.03 0.00 0.02 0.00
13.4: 0.20 0.03 0.00 0.02 0.00
13.6: 0.24 0.03 0.00 0.02 0.00
13.8: 0.21 0.03 0.00 0.01 0.00
14.0: 0.15 0.02 0.00 0.01 0.00

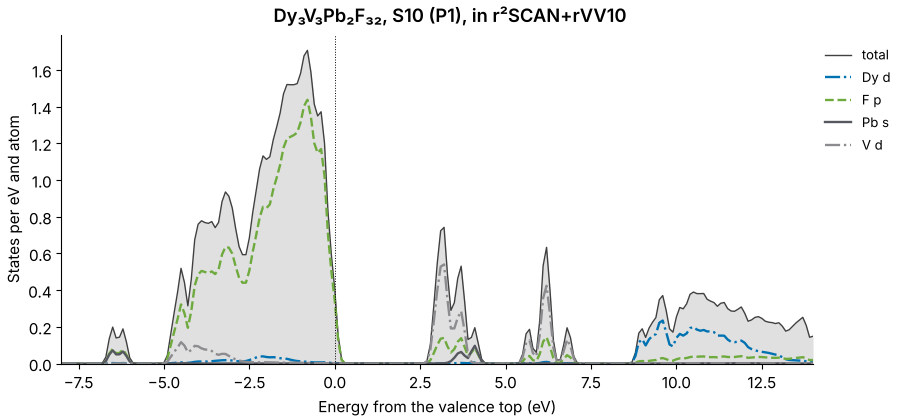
Density of states of S10, smeared by 0.1 eV. The gap on the k-mesh is 2.91 eV. The valence top has most weight on F p, and the conduction bottom on V d. No bands along a path were calculated for this cell of 40 atoms.

S11, an ordered state, has 40 atoms in the cell that was calculated.
Its relaxation, from the learned potential's structure, with the volume in Å³/atom, the pressure in GPa, the largest force in eV/Å and the energy in meV/atom above the last step's:
13.686 +0.96 1.145 +8.79
13.414 +1.38 1.148 +8.56
13.366 +0.29 0.497 +2.78
13.423 +0.20 0.338 +1.52
13.463 -0.18 0.174 +0.76
13.316 -0.10 0.161 +0.56
13.323 -0.01 0.084 +0.30
13.416 0.00 0.079 +0.25
13.390 -0.14 0.077 +0.08
13.308 0.00 0.077 +0.07
13.321 +0.07 0.041 0.00
Relaxed:
P1; a 5.232, b 9.428, c 11.410, α 96.6, β 96.4, γ 105.5
Dy 0.404 0.912 0.793
Dy 0.050 0.244 0.720
Dy 0.672 0.386 0.986
V 0.045 0.526 0.332
V 0.387 0.050 0.471
V 0.716 0.590 0.668
Pb 0.032 0.058 0.071
Pb 0.377 0.734 0.088
F 0.981 0.609 0.030
F 0.347 0.941 0.596
F 0.105 0.926 0.390
F 0.672 0.185 0.575
F 0.827 0.632 0.304
F 0.308 0.449 0.319
F 0.314 0.122 0.797
F 0.004 0.758 0.699
F 0.088 0.917 0.929
F 0.476 0.535 0.086
F 0.956 0.243 0.999
F 0.786 0.840 0.131
F 0.960 0.137 0.229
F 0.794 0.035 0.757
F 0.630 0.985 0.976
F 0.605 0.959 0.421
F 0.687 0.611 0.520
F 0.422 0.173 0.371
F 0.943 0.481 0.653
F 0.420 0.203 0.065
F 0.171 0.150 0.549
F 0.202 0.643 0.463
F 0.308 0.938 0.153
F 0.318 0.393 0.868
F 0.292 0.691 0.257
F 0.507 0.716 0.688
F 0.431 0.432 0.645
F 0.746 0.594 0.823
F 0.859 0.393 0.402
F 0.371 0.719 0.904
F 0.773 0.327 0.813
F 0.898 0.424 0.182
Dy has 6 to 8 F at 2.14–2.39 Å; V has 6 F at 1.70–2.08 Å; Pb has 6 or 7 F at 1.98–2.34 Å.
By those neighbours, the Dy polyhedra share corners with one another and form chains; no two V share an anion; the Pb polyhedra share corners with one another and form chains. All the bonds between cations and anions together form sheets.

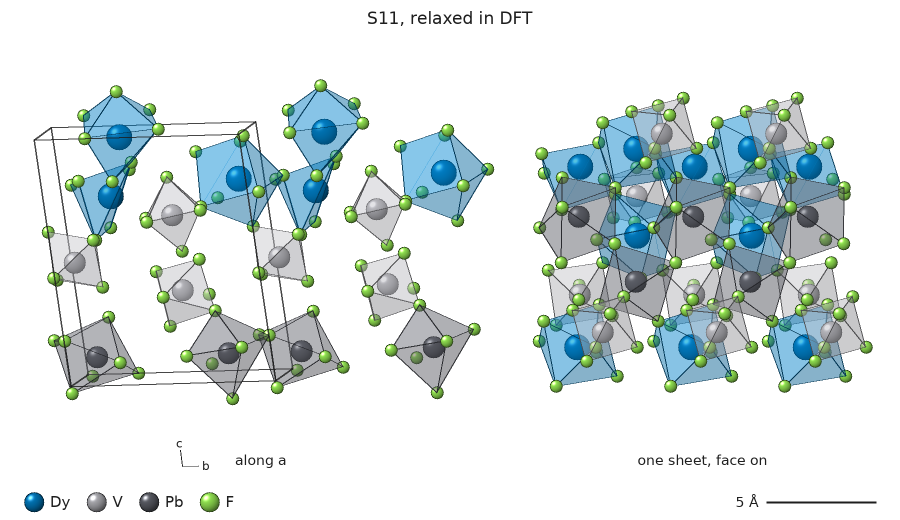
S11, relaxed in DFT, seen along a (left) and as one sheet, face on (right), with its conventional cell outlined. Polyhedra are drawn round Dy, V and Pb.

Volume 13.32 Å³/atom. Energy +7.7 meV/atom above DFT's lowest, where the learned potential had +4.4 above its own lowest of these.
On the final k-mesh, 5×3×2, the largest force is 0.038 eV/Å.
The gap is 2.48 eV, and direct.
The valence top lies at k = (0.000, 0.333, 0.000) in the calculated cell's axes, and is 97% F p. Its inverse masses along x, y and z are 0.30, 0.01 and 0.00 per electron mass.
The conduction bottom lies at k = (0.000, 0.333, 0.000) in the calculated cell's axes, and is 82% V d and 17% F p. Its inverse masses along x, y and z are 0.28, 0.01 and 0.01 per electron mass.
The relaxation and the bands in r²SCAN+rVV10 took 1669 s on 60 CPU cores (Intel(R) Xeon(R) Processor).
The density of states per eV and atom, smeared by 0.1 eV, against the energy in eV from the valence top. An orbital's share counts only what lies in the atoms' spheres. Energies with no states are left out. Columns: total, F p, V d, Dy d, Pb s.
-7.0: 0.04 0.02 0.00 0.00 0.02
-6.8: 0.13 0.05 0.00 0.00 0.05
-6.6: 0.08 0.03 0.00 0.00 0.03
-6.4: 0.04 0.01 0.00 0.00 0.01
-6.2: 0.09 0.04 0.00 0.00 0.03
-6.0: 0.11 0.04 0.00 0.00 0.04
-5.8: 0.02 0.01 0.00 0.00 0.01
-5.2: 0.06 0.04 0.01 0.00 0.00
-5.0: 0.25 0.15 0.05 0.00 0.00
-4.8: 0.19 0.12 0.04 0.00 0.00
-4.6: 0.21 0.13 0.05 0.00 0.00
-4.4: 0.54 0.34 0.10 0.01 0.00
-4.2: 0.75 0.48 0.10 0.01 0.00
-4.0: 0.58 0.37 0.07 0.01 0.00
-3.8: 0.83 0.55 0.06 0.01 0.00
-3.6: 0.95 0.63 0.08 0.01 0.00
-3.4: 0.91 0.61 0.07 0.01 0.00
-3.2: 0.78 0.54 0.03 0.02 0.00
-3.0: 0.58 0.42 0.01 0.01 0.00
-2.8: 0.72 0.53 0.01 0.02 0.00
-2.6: 0.83 0.62 0.01 0.03 0.00
-2.4: 0.96 0.71 0.01 0.04 0.00
-2.2: 1.10 0.83 0.01 0.04 0.00
-2.0: 1.19 0.92 0.01 0.03 0.00
-1.8: 1.30 1.02 0.01 0.03 0.00
-1.6: 1.47 1.19 0.01 0.02 0.00
-1.4: 1.64 1.34 0.01 0.02 0.00
-1.2: 1.56 1.29 0.00 0.01 0.00
-1.0: 1.54 1.29 0.00 0.01 0.00
-0.8: 1.59 1.35 0.00 0.01 0.00
-0.6: 1.15 0.97 0.00 0.01 0.00
-0.4: 0.95 0.80 0.00 0.01 0.00
-0.2: 0.66 0.56 0.00 0.01 0.00
0.0: 0.20 0.17 0.00 0.00 0.00
0.2: 0.01 0.01 0.00 0.00 0.00
2.4: 0.07 0.01 0.05 0.00 0.00
2.6: 0.18 0.03 0.14 0.00 0.00
2.8: 0.37 0.07 0.27 0.00 0.00
3.0: 0.29 0.06 0.20 0.00 0.01
3.2: 0.73 0.15 0.49 0.00 0.02
3.4: 0.31 0.08 0.17 0.00 0.03
3.6: 0.34 0.08 0.20 0.00 0.03
3.8: 0.21 0.05 0.11 0.00 0.02
4.0: 0.07 0.03 0.00 0.00 0.03
4.2: 0.13 0.06 0.00 0.00 0.06
4.4: 0.05 0.02 0.00 0.00 0.02
5.0: 0.01 0.00 0.00 0.00 0.00
5.2: 0.13 0.03 0.09 0.00 0.00
5.4: 0.11 0.02 0.07 0.00 0.00
5.6: 0.01 0.00 0.01 0.00 0.00
5.8: 0.23 0.05 0.15 0.00 0.00
6.0: 0.46 0.10 0.31 0.01 0.00
6.2: 0.29 0.07 0.20 0.01 0.00
6.4: 0.02 0.00 0.01 0.00 0.00
6.6: 0.16 0.04 0.11 0.00 0.00
6.8: 0.08 0.02 0.06 0.00 0.00
8.6: 0.01 0.00 0.00 0.01 0.00
8.8: 0.17 0.01 0.00 0.13 0.00
9.0: 0.31 0.02 0.00 0.23 0.00
9.2: 0.29 0.02 0.00 0.21 0.00
9.4: 0.21 0.02 0.00 0.14 0.00
9.6: 0.22 0.02 0.00 0.13 0.00
9.8: 0.27 0.02 0.00 0.12 0.00
10.0: 0.30 0.03 0.00 0.11 0.00
10.2: 0.28 0.03 0.00 0.13 0.00
10.4: 0.35 0.03 0.00 0.16 0.00
10.6: 0.41 0.04 0.00 0.21 0.00
10.8: 0.38 0.04 0.00 0.18 0.00
11.0: 0.36 0.04 0.00 0.16 0.00
11.2: 0.32 0.04 0.00 0.11 0.00
11.4: 0.36 0.04 0.00 0.13 0.00
11.6: 0.33 0.04 0.00 0.13 0.00
11.8: 0.32 0.04 0.00 0.13 0.00
12.0: 0.30 0.04 0.00 0.12 0.00
12.2: 0.25 0.03 0.00 0.10 0.00
12.4: 0.22 0.03 0.00 0.07 0.00
12.6: 0.18 0.03 0.00 0.05 0.00
12.8: 0.17 0.02 0.00 0.03 0.00
13.0: 0.19 0.03 0.00 0.02 0.00
13.2: 0.17 0.02 0.00 0.01 0.00
13.4: 0.21 0.03 0.00 0.01 0.00
13.6: 0.21 0.03 0.00 0.01 0.00
13.8: 0.18 0.02 0.00 0.01 0.00
14.0: 0.19 0.02 0.00 0.01 0.00

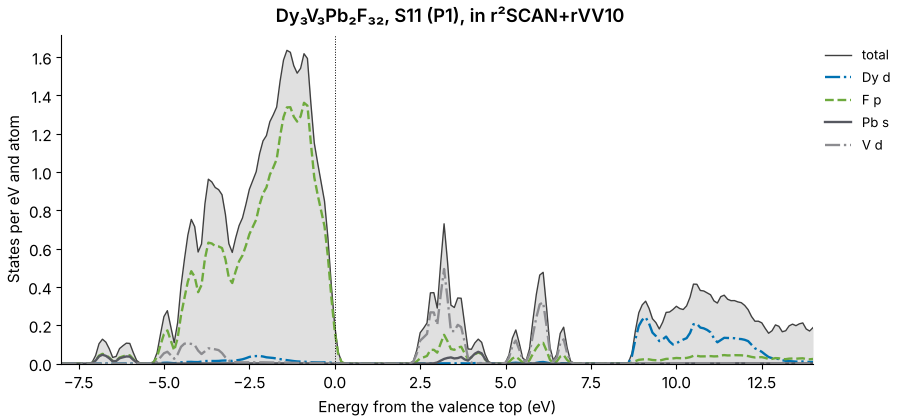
Density of states of S11, smeared by 0.1 eV. The gap on the k-mesh is 2.48 eV. The valence top has most weight on F p, and the conduction bottom on V d. No bands along a path were calculated for this cell of 40 atoms.

S12, an ordered state, has 40 atoms in the cell that was calculated.
Its relaxation, from the learned potential's structure, with the volume in Å³/atom, the pressure in GPa, the largest force in eV/Å and the energy in meV/atom above the last step's:
13.248 +1.12 0.874 +5.90
13.012 +1.69 0.895 +5.67
12.984 +0.28 0.169 +0.47
13.006 -0.01 0.121 +0.45
12.940 +0.10 0.077 +0.18
12.939 +0.09 0.086 +0.19
12.968 +0.05 0.052 +0.07
12.968 -0.05 0.041 +0.06
12.932 -0.04 0.036 0.00
12.844 +0.20 0.048 +0.12
12.888 +0.11 0.015 0.00
Relaxed:
P1; a 5.315, b 6.913, c 14.197, α 91.2, β 90.6, γ 98.6
Dy 0.796 0.255 0.828
Dy 0.331 0.453 0.031
Dy 0.862 0.597 0.575
V 0.805 0.226 0.214
V 0.385 0.703 0.368
V 0.093 0.168 0.564
Pb 0.969 0.886 0.981
Pb 0.426 0.692 0.770
F 0.811 0.434 0.283
F 0.110 0.758 0.687
F 0.067 0.044 0.855
F 0.182 0.792 0.293
F 0.631 0.345 0.120
F 0.151 0.723 0.075
F 0.518 0.998 0.780
F 0.363 0.106 0.612
F 0.932 0.139 0.676
F 0.656 0.452 0.711
F 0.978 0.120 0.294
F 0.976 0.402 0.954
F 0.241 0.118 0.028
F 0.656 0.772 0.306
F 0.586 0.765 0.638
F 0.947 0.929 0.529
F 0.444 0.909 0.444
F 0.580 0.588 0.463
F 0.831 0.028 0.130
F 0.106 0.623 0.450
F 0.152 0.442 0.775
F 0.331 0.467 0.322
F 0.805 0.277 0.529
F 0.684 0.055 0.954
F 0.512 0.118 0.250
F 0.488 0.382 0.895
F 0.204 0.425 0.599
F 0.212 0.216 0.455
F 0.770 0.708 0.849
F 0.269 0.728 0.906
F 0.097 0.357 0.157
F 0.663 0.692 0.032
Dy has 7 or 8 F at 2.15–2.44 Å; V has 6 F at 1.70–1.94 Å; Pb has 7 or 8 F at 2.08–2.48 Å.
By those neighbours, the Dy polyhedra share corners with one another and form chains; no two V share an anion; the Pb polyhedra share corners with one another and form chains. All the bonds between cations and anions together form sheets.

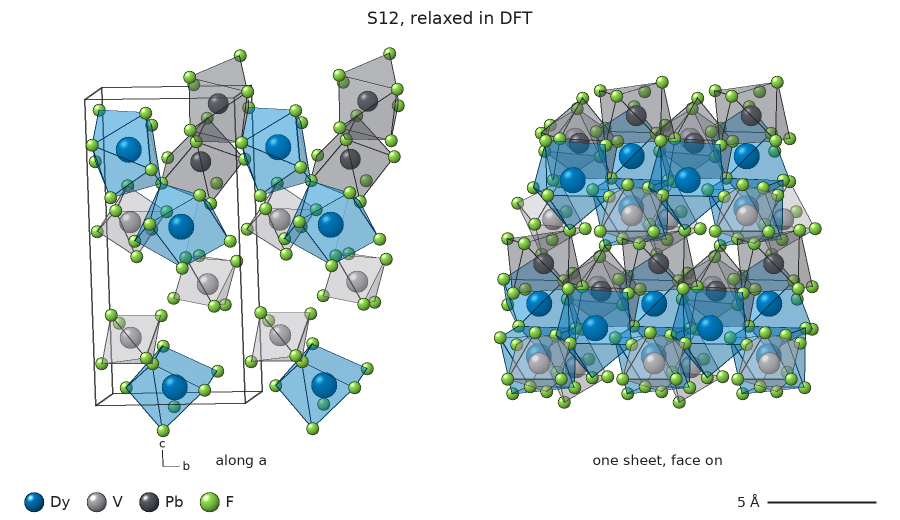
S12, relaxed in DFT, seen along a (left) and as one sheet, face on (right), with its conventional cell outlined. Polyhedra are drawn round Dy, V and Pb.

Volume 12.89 Å³/atom. Energy +0.4 meV/atom above DFT's lowest, where the learned potential had +4.5 above its own lowest of these.
On the final k-mesh, 5×4×2, the largest force is 0.016 eV/Å.
The gap is 2.58 eV, and direct to within 0.005 eV.
The valence top lies at k = (-0.400, 0.250, 0.000) in the calculated cell's axes, and is 98% F p. Its inverse masses along x, y and z are 0.10, 0.06 and 0.01 per electron mass.
The conduction bottom lies at k = (0.000, 0.000, 0.000) in the calculated cell's axes, and is 80% V d and 19% F p. Its inverse masses along x, y and z are 0.06, 0.04 and 0.00 per electron mass.
The relaxation and the bands in r²SCAN+rVV10 took 2121 s on 60 CPU cores (Intel(R) Xeon(R) Processor).
The density of states per eV and atom, smeared by 0.1 eV, against the energy in eV from the valence top. An orbital's share counts only what lies in the atoms' spheres. Energies with no states are left out. Columns: total, F p, V d, Dy d, Pb s.
-6.8: 0.09 0.04 0.00 0.00 0.03
-6.6: 0.12 0.05 0.00 0.00 0.04
-6.4: 0.03 0.01 0.00 0.00 0.01
-6.2: 0.06 0.02 0.00 0.00 0.02
-6.0: 0.14 0.06 0.00 0.00 0.05
-5.8: 0.05 0.02 0.00 0.00 0.02
-5.2: 0.09 0.06 0.02 0.00 0.00
-5.0: 0.23 0.14 0.05 0.00 0.00
-4.8: 0.17 0.10 0.04 0.00 0.00
-4.6: 0.07 0.04 0.01 0.00 0.00
-4.4: 0.55 0.34 0.08 0.01 0.00
-4.2: 0.86 0.55 0.14 0.01 0.00
-4.0: 0.52 0.33 0.09 0.01 0.00
-3.8: 0.47 0.32 0.03 0.01 0.00
-3.6: 0.86 0.57 0.05 0.02 0.00
-3.4: 0.89 0.59 0.06 0.02 0.00
-3.2: 0.99 0.67 0.07 0.02 0.00
-3.0: 0.75 0.52 0.04 0.02 0.00
-2.8: 0.60 0.43 0.01 0.02 0.00
-2.6: 0.89 0.66 0.01 0.03 0.00
-2.4: 1.06 0.80 0.01 0.03 0.00
-2.2: 1.12 0.86 0.01 0.03 0.00
-2.0: 1.02 0.79 0.01 0.03 0.00
-1.8: 1.10 0.86 0.01 0.03 0.00
-1.6: 1.18 0.94 0.01 0.03 0.00
-1.4: 1.38 1.11 0.01 0.02 0.00
-1.2: 1.61 1.32 0.01 0.02 0.00
-1.0: 1.72 1.43 0.00 0.01 0.00
-0.8: 1.53 1.28 0.00 0.01 0.00
-0.6: 1.22 1.03 0.00 0.01 0.00
-0.4: 1.34 1.15 0.00 0.01 0.00
-0.2: 0.80 0.68 0.00 0.00 0.00
0.0: 0.45 0.39 0.00 0.00 0.00
0.2: 0.03 0.03 0.00 0.00 0.00
2.4: 0.03 0.01 0.03 0.00 0.00
2.6: 0.37 0.07 0.27 0.00 0.00
2.8: 0.27 0.05 0.19 0.00 0.00
3.0: 0.10 0.02 0.06 0.00 0.01
3.2: 0.12 0.04 0.04 0.00 0.03
3.4: 0.67 0.14 0.44 0.00 0.03
3.6: 0.73 0.16 0.48 0.00 0.04
3.8: 0.21 0.05 0.13 0.00 0.01
4.0: 0.09 0.04 0.00 0.00 0.04
4.2: 0.14 0.06 0.00 0.00 0.07
4.4: 0.02 0.01 0.00 0.00 0.01
5.2: 0.07 0.01 0.05 0.00 0.00
5.4: 0.17 0.04 0.12 0.00 0.00
5.6: 0.01 0.00 0.01 0.00 0.00
5.8: 0.13 0.03 0.09 0.00 0.00
6.0: 0.22 0.05 0.15 0.00 0.00
6.2: 0.26 0.06 0.18 0.01 0.00
6.4: 0.20 0.04 0.13 0.00 0.00
6.6: 0.26 0.06 0.17 0.00 0.00
6.8: 0.16 0.04 0.11 0.00 0.00
7.0: 0.01 0.00 0.00 0.00 0.00
8.4: 0.01 0.00 0.00 0.01 0.00
8.6: 0.16 0.01 0.00 0.12 0.00
8.8: 0.08 0.01 0.00 0.06 0.00
9.0: 0.01 0.00 0.00 0.01 0.00
9.2: 0.22 0.02 0.00 0.15 0.00
9.4: 0.38 0.03 0.00 0.25 0.00
9.6: 0.22 0.02 0.00 0.14 0.00
9.8: 0.17 0.02 0.00 0.11 0.00
10.0: 0.22 0.02 0.00 0.11 0.00
10.2: 0.29 0.02 0.00 0.15 0.00
10.4: 0.39 0.03 0.00 0.21 0.00
10.6: 0.42 0.04 0.00 0.22 0.00
10.8: 0.40 0.04 0.00 0.22 0.00
11.0: 0.35 0.04 0.00 0.18 0.00
11.2: 0.30 0.04 0.00 0.13 0.00
11.4: 0.27 0.03 0.00 0.11 0.00
11.6: 0.30 0.04 0.00 0.12 0.00
11.8: 0.30 0.04 0.00 0.12 0.00
12.0: 0.26 0.04 0.00 0.09 0.00
12.2: 0.25 0.03 0.00 0.08 0.00
12.4: 0.25 0.04 0.00 0.07 0.00
12.6: 0.23 0.03 0.00 0.06 0.00
12.8: 0.21 0.03 0.00 0.04 0.00
13.0: 0.23 0.03 0.00 0.04 0.00
13.2: 0.22 0.03 0.00 0.03 0.00
13.4: 0.19 0.03 0.00 0.02 0.00
13.6: 0.21 0.03 0.00 0.01 0.00
13.8: 0.15 0.02 0.00 0.01 0.00
14.0: 0.17 0.02 0.00 0.01 0.00

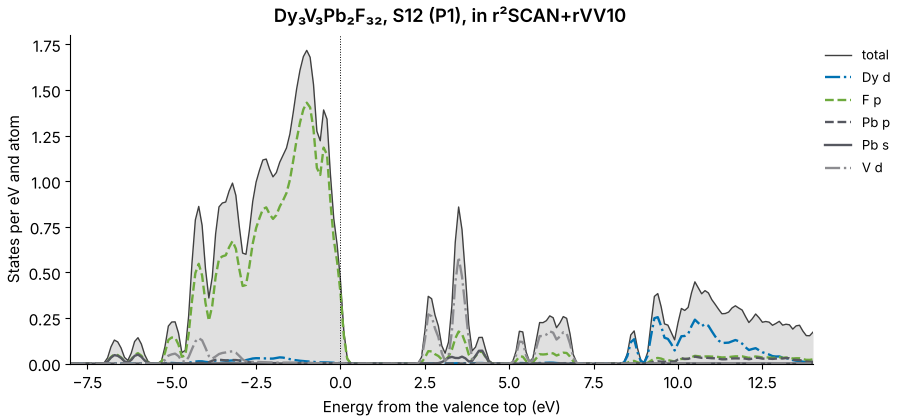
Density of states of S12, smeared by 0.1 eV. The gap on the k-mesh is 2.58 eV. The valence top has most weight on F p, and the conduction bottom on V d. No bands along a path were calculated for this cell of 40 atoms.

S13, an ordered state, has 40 atoms in the cell that was calculated.
Its relaxation, from the learned potential's structure, with the volume in Å³/atom, the pressure in GPa, the largest force in eV/Å and the energy in meV/atom above the last step's:
13.769 +1.05 0.722 +3.80
13.495 +1.64 0.731 +3.59
13.538 +0.13 0.080 +0.19
13.594 -0.20 0.135 +0.39
13.549 -0.03 0.037 0.00
Relaxed:
P1; a 5.476, b 7.812, c 13.517, α 90.2, β 93.7, γ 110.0
Dy 0.254 0.777 0.837
Dy 0.668 0.531 0.035
Dy 0.255 0.490 0.568
V 0.303 0.759 0.217
V 0.637 0.317 0.358
V 0.934 0.875 0.556
Pb 0.935 0.101 0.999
Pb 0.696 0.300 0.769
F 0.265 0.606 0.314
F 0.410 0.321 0.669
F 0.931 0.308 0.654
F 0.849 0.267 0.285
F 0.428 0.598 0.144
F 0.804 0.287 0.067
F 0.556 0.003 0.936
F 0.698 0.962 0.584
F 0.170 0.082 0.539
F 0.334 0.639 0.711
F 0.158 0.890 0.275
F 0.016 0.631 0.956
F 0.504 0.658 0.919
F 0.384 0.261 0.269
F 0.530 0.022 0.752
F 0.838 0.847 0.432
F 0.540 0.106 0.414
F 0.424 0.379 0.450
F 0.332 0.883 0.107
F 0.909 0.386 0.464
F 0.862 0.580 0.771
F 0.744 0.547 0.334
F 0.160 0.744 0.534
F 0.055 0.969 0.886
F 0.618 0.883 0.257
F 0.839 0.866 0.075
F 0.044 0.879 0.686
F 0.690 0.643 0.575
F 0.525 0.333 0.895
F 0.998 0.288 0.873
F 0.974 0.608 0.162
F 0.296 0.265 0.056
Dy has 7 or 8 F at 2.15–2.55 Å; V has 6 F at 1.71–1.93 Å; Pb has 6 F at 2.03–2.21 Å.
By those neighbours, the Dy polyhedra share corners with one another and form chains; no two V share an anion; the Pb polyhedra share corners with one another and form isolated groups. All the bonds between cations and anions together form sheets.

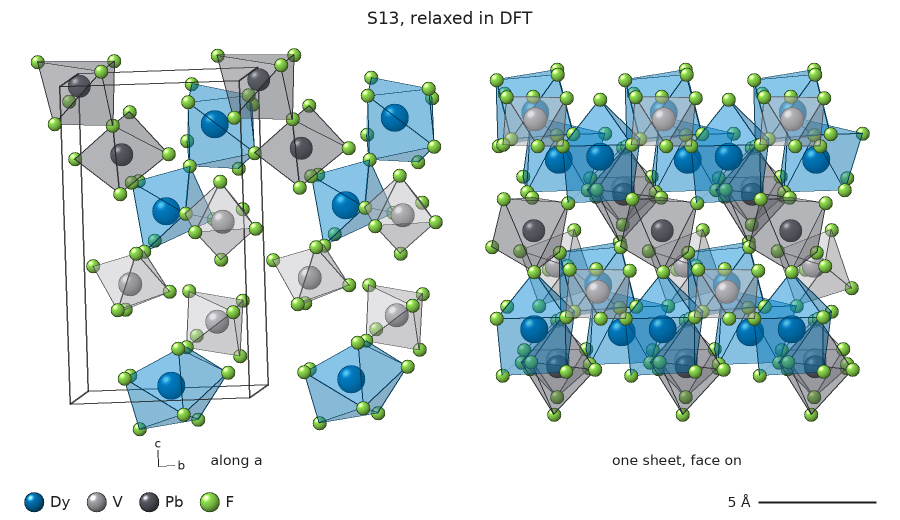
S13, relaxed in DFT, seen along a (left) and as one sheet, face on (right), with its conventional cell outlined. Polyhedra are drawn round Dy, V and Pb.

Volume 13.55 Å³/atom. Energy +8.4 meV/atom above DFT's lowest, where the learned potential had +4.5 above its own lowest of these.
On the final k-mesh, 5×3×2, the largest force is 0.041 eV/Å.
The gap is 3.03 eV, and direct to within 0.005 eV.
The valence top lies at k = (0.000, 0.000, 0.000) in the calculated cell's axes, and is 98% F p. Its inverse masses along x, y and z are 0.37, 0.03 and 0.00 per electron mass.
The conduction bottom lies at k = (0.000, 0.333, 0.500) in the calculated cell's axes, and is 80% V d and 18% F p. Its inverse masses along x, y and z are 0.13, 0.02 and 0.00 per electron mass.
The relaxation and the bands in r²SCAN+rVV10 took 1412 s on 60 CPU cores (Intel(R) Xeon(R) Processor).
The density of states per eV and atom, smeared by 0.1 eV, against the energy in eV from the valence top. An orbital's share counts only what lies in the atoms' spheres. Energies with no states are left out. Columns: total, F p, V d, Dy d, Pb s.
-7.0: 0.03 0.01 0.00 0.00 0.01
-6.8: 0.19 0.08 0.00 0.00 0.07
-6.6: 0.04 0.02 0.00 0.00 0.02
-6.4: 0.15 0.06 0.00 0.00 0.05
-6.2: 0.09 0.04 0.00 0.00 0.03
-4.8: 0.02 0.01 0.00 0.00 0.00
-4.6: 0.28 0.17 0.06 0.00 0.00
-4.4: 0.20 0.13 0.05 0.00 0.00
-4.2: 0.19 0.12 0.03 0.00 0.00
-4.0: 0.89 0.57 0.14 0.02 0.00
-3.8: 0.97 0.63 0.11 0.02 0.00
-3.6: 0.86 0.57 0.06 0.02 0.00
-3.4: 0.93 0.62 0.06 0.02 0.00
-3.2: 0.88 0.58 0.07 0.02 0.00
-3.0: 0.79 0.53 0.06 0.01 0.00
-2.8: 0.62 0.45 0.03 0.01 0.00
-2.6: 0.75 0.55 0.01 0.03 0.00
-2.4: 1.02 0.76 0.01 0.04 0.00
-2.2: 1.14 0.86 0.01 0.03 0.00
-2.0: 1.26 0.96 0.01 0.04 0.00
-1.8: 1.26 0.98 0.01 0.03 0.00
-1.6: 1.22 0.96 0.01 0.03 0.00
-1.4: 1.41 1.14 0.01 0.02 0.00
-1.2: 1.67 1.37 0.01 0.01 0.00
-1.0: 1.70 1.42 0.00 0.01 0.00
-0.8: 1.62 1.36 0.00 0.01 0.00
-0.6: 1.19 1.01 0.00 0.01 0.00
-0.4: 1.30 1.11 0.00 0.01 0.00
-0.2: 1.09 0.93 0.00 0.00 0.00
0.0: 0.24 0.21 0.00 0.00 0.00
0.2: 0.01 0.01 0.00 0.00 0.00
2.8: 0.01 0.00 0.01 0.00 0.00
3.0: 0.22 0.04 0.16 0.00 0.00
3.2: 0.49 0.09 0.35 0.00 0.01
3.4: 0.33 0.07 0.19 0.00 0.03
3.6: 0.71 0.16 0.44 0.00 0.05
3.8: 0.68 0.15 0.45 0.00 0.03
4.0: 0.17 0.06 0.05 0.00 0.05
4.2: 0.14 0.06 0.00 0.00 0.07
4.4: 0.01 0.00 0.00 0.00 0.00
5.8: 0.13 0.03 0.09 0.00 0.00
6.0: 0.18 0.04 0.12 0.00 0.00
6.2: 0.39 0.09 0.26 0.01 0.00
6.4: 0.28 0.06 0.19 0.01 0.00
6.6: 0.04 0.01 0.03 0.00 0.00
6.8: 0.36 0.08 0.24 0.00 0.00
7.0: 0.11 0.03 0.07 0.00 0.00
8.8: 0.09 0.01 0.00 0.06 0.00
9.0: 0.37 0.03 0.00 0.25 0.00
9.2: 0.34 0.03 0.00 0.22 0.00
9.4: 0.40 0.04 0.00 0.23 0.00
9.6: 0.20 0.02 0.00 0.09 0.00
9.8: 0.22 0.02 0.00 0.08 0.00
10.0: 0.32 0.03 0.00 0.12 0.00
10.2: 0.32 0.03 0.00 0.14 0.00
10.4: 0.36 0.04 0.00 0.17 0.00
10.6: 0.32 0.03 0.00 0.15 0.00
10.8: 0.29 0.03 0.00 0.14 0.00
11.0: 0.31 0.03 0.00 0.15 0.00
11.2: 0.37 0.04 0.00 0.18 0.00
11.4: 0.39 0.04 0.00 0.19 0.00
11.6: 0.31 0.04 0.00 0.13 0.00
11.8: 0.27 0.03 0.00 0.10 0.00
12.0: 0.26 0.04 0.00 0.09 0.00
12.2: 0.22 0.03 0.00 0.07 0.00
12.4: 0.19 0.03 0.00 0.06 0.00
12.6: 0.22 0.03 0.00 0.06 0.00
12.8: 0.23 0.03 0.00 0.06 0.00
13.0: 0.22 0.03 0.00 0.04 0.00
13.2: 0.19 0.03 0.00 0.02 0.00
13.4: 0.21 0.03 0.00 0.02 0.00
13.6: 0.20 0.02 0.00 0.01 0.00
13.8: 0.21 0.03 0.00 0.01 0.00
14.0: 0.16 0.02 0.00 0.01 0.00

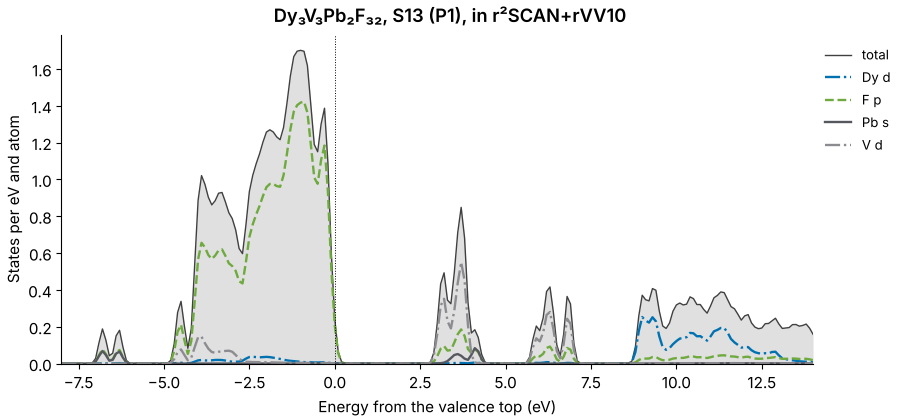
Density of states of S13, smeared by 0.1 eV. The gap on the k-mesh is 3.03 eV. The valence top has most weight on F p, and the conduction bottom on V d. No bands along a path were calculated for this cell of 40 atoms.

S151, an ordered state, has 40 atoms in the cell that was calculated.
Relaxed:
P1; a 5.307, b 8.074, c 14.822, α 80.4, β 89.4, γ 71.8
Dy 0.695 0.128 0.835
Dy 0.079 0.352 0.981
Dy 0.039 0.467 0.665
V 0.566 0.362 0.187
V 0.724 0.737 0.413
V 0.634 0.281 0.494
Pb 0.121 0.817 0.061
Pb 0.415 0.714 0.811
F 0.477 0.608 0.123
F 0.920 0.298 0.771
F 0.569 0.923 0.779
F 0.552 0.776 0.311
F 0.421 0.312 0.086
F 0.950 0.822 0.181
F 0.150 0.674 0.714
F 0.806 0.332 0.590
F 0.934 0.219 0.444
F 0.420 0.309 0.728
F 0.720 0.428 0.269
F 0.774 0.251 0.948
F 0.203 0.049 0.068
F 0.846 0.909 0.394
F 0.643 0.637 0.698
F 0.583 0.517 0.443
F 0.655 0.146 0.238
F 0.882 0.659 0.531
F 0.808 0.923 0.964
F 0.439 0.831 0.469
F 0.788 0.574 0.878
F 0.993 0.575 0.382
F 0.458 0.254 0.405
F 0.071 0.933 0.801
F 0.254 0.427 0.228
F 0.321 0.169 0.902
F 0.671 0.076 0.558
F 0.320 0.372 0.551
F 0.312 0.502 0.884
F 0.374 0.786 0.951
F 0.859 0.333 0.118
F 0.020 0.595 0.042
Dy has 7 or 8 F at 2.12–2.46 Å; V has 5 or 6 F at 1.69–1.96 Å, not counting longer bonds; Pb has 6 or 7 F at 1.99–2.23 Å.
By those neighbours, the Dy polyhedra share corners with one another and form chains; no two V share an anion; the Pb polyhedra share corners with one another and form isolated groups. All the bonds between cations and anions together form sheets.
Volume 14.86 Å³/atom. Energy +18.7 meV/atom above DFT's lowest, where the learned potential had +10.5 above its own lowest of these.
On the final k-mesh, 5×3×2, the largest force is 0.022 eV/Å.
The gap is 2.70 eV, and direct to within rounding.
The valence top lies at k = (0.000, 0.333, 0.500) in the calculated cell's axes, and is 99% F p. Its inverse masses along x, y and z are 0.29, 0.02 and -0.01 per electron mass.
The conduction bottom lies at k = (0.000, 0.333, 0.000) in the calculated cell's axes, and is 80% V d and 18% F p. Its inverse masses along x, y and z are 0.18, 0.01 and 0.00 per electron mass.
The relaxation and the bands in r²SCAN+rVV10 took 1730 s on 60 CPU cores (Intel(R) Xeon(R) Processor), not counting earlier runs of it.

S210, an ordered state, has 40 atoms in the cell that was calculated.
Relaxed:
P1; a 7.887, b 8.238, c 9.112, α 90.1, β 98.7, γ 93.0
Dy 0.505 0.550 0.815
Dy 0.936 0.998 0.722
Dy 0.980 0.514 0.706
V 0.899 0.742 0.087
V 0.567 0.220 0.146
V 0.131 0.244 0.400
Pb 0.615 0.746 0.474
Pb 0.409 0.044 0.739
F 0.868 0.576 0.193
F 0.162 0.082 0.579
F 0.567 0.395 0.012
F 0.415 0.803 0.798
F 0.602 0.357 0.290
F 0.438 0.924 0.528
F 0.053 0.773 0.680
F 0.830 0.877 0.205
F 0.114 0.773 0.151
F 0.670 0.083 0.723
F 0.237 0.521 0.833
F 0.812 0.581 0.488
F 0.513 0.707 0.265
F 0.717 0.761 0.706
F 0.909 0.913 0.951
F 0.675 0.706 0.991
F 0.918 0.219 0.433
F 0.138 0.415 0.536
F 0.534 0.079 0.971
F 0.345 0.230 0.112
F 0.559 0.051 0.256
F 0.407 0.292 0.735
F 0.984 0.255 0.748
F 0.111 0.375 0.256
F 0.352 0.248 0.441
F 0.724 0.444 0.748
F 0.202 0.027 0.856
F 0.783 0.208 0.128
F 0.449 0.582 0.565
F 0.802 0.935 0.489
F 0.954 0.613 0.937
F 0.115 0.071 0.294
Dy has 7 or 8 F at 2.14–2.53 Å; V has 5 or 6 F at 1.69–1.94 Å, not counting longer bonds; Pb has 6 or 7 F at 1.98–2.29 Å.
By those neighbours, the Dy polyhedra share corners with one another and form sheets; no two V share an anion; the Pb polyhedra share corners with one another and form isolated groups. All the bonds between cations and anions together form sheets.
Volume 14.61 Å³/atom. Energy +16.8 meV/atom above DFT's lowest, where the learned potential had +12.1 above its own lowest of these.
On the final k-mesh, 3×3×3, the largest force is 0.035 eV/Å.
The gap is 2.88 eV, and direct to within 0.005 eV.
The valence top lies at k = (0.000, 0.000, 0.333) in the calculated cell's axes, and is 97% F p. Its inverse masses along x, y and z are 0.16, 0.10 and 0.00 per electron mass.
The conduction bottom lies at k = (0.000, 0.000, 0.000) in the calculated cell's axes, and is 80% V d and 19% F p. Its inverse masses along x, y and z are 0.01, 0.04 and 0.01 per electron mass.
The relaxation and the bands in r²SCAN+rVV10 took 76.92 CPU core-hours.

S22, an ordered state of polymorph S8, has 40 atoms in the cell that was calculated.
Relaxed:
P1; a 5.325, b 8.080, c 14.344, α 101.2, β 92.4, γ 108.9
Dy 0.821 0.437 0.023
Dy 0.930 0.602 0.358
Dy 0.525 0.808 0.195
V 0.203 0.250 0.808
V 0.505 0.685 0.578
V 0.518 0.216 0.487
Pb 0.226 0.227 0.188
Pb 0.795 0.905 0.944
F 0.271 0.412 0.744
F 0.144 0.422 0.293
F 0.922 0.040 0.238
F 0.714 0.658 0.663
F 0.524 0.348 0.880
F 0.556 0.788 0.823
F 0.697 0.755 0.321
F 0.239 0.094 0.532
F 0.632 0.044 0.447
F 0.607 0.405 0.257
F 0.871 0.153 0.764
F 0.421 0.308 0.072
F 0.696 0.135 0.948
F 0.230 0.647 0.639
F 0.215 0.781 0.293
F 0.703 0.299 0.598
F 0.133 0.063 0.882
F 0.290 0.683 0.472
F 0.080 0.989 0.063
F 0.606 0.913 0.610
F 0.755 0.646 0.128
F 0.398 0.433 0.527
F 0.794 0.374 0.441
F 0.903 0.264 0.118
F 0.315 0.108 0.730
F 0.438 0.060 0.207
F 0.326 0.197 0.381
F 0.768 0.700 0.496
F 0.206 0.580 0.108
F 0.522 0.851 0.043
F 0.102 0.388 0.908
F 0.881 0.667 0.943
Dy has 7 or 8 F at 2.12–2.38 Å; V has 6 F at 1.70–2.04 Å; Pb has 6 or 7 F at 1.99–2.26 Å.
By those neighbours, the Dy polyhedra share corners with one another and form chains; the V polyhedra share corners with one another and form isolated groups; the Pb polyhedra share corners with one another and form isolated groups. All the bonds between cations and anions together form sheets.
Volume 14.23 Å³/atom. Energy +13.1 meV/atom above DFT's lowest, where the learned potential had +5.2 above its own lowest of these.
On the final k-mesh, 5×3×2, the largest force is 0.025 eV/Å.
The gap is 2.46 eV, and direct to within 0.005 eV.
The valence top lies at k = (0.000, 0.333, 0.500) in the calculated cell's axes, and is 98% F p. Its inverse masses along x, y and z are 0.59, 0.00 and 0.00 per electron mass.
The conduction bottom lies at k = (0.000, 0.000, 0.000) in the calculated cell's axes, and is 80% V d and 19% F p. Its inverse masses along x, y and z are 0.06, 0.15 and 0.00 per electron mass.
The relaxation and the bands in r²SCAN+rVV10 took 1544 s on 60 CPU cores (Intel(R) Xeon(R) Processor).

S23, an ordered state, has 40 atoms in the cell that was calculated.
Relaxed:
P1; a 5.253, b 8.034, c 14.290, α 99.6, β 96.6, γ 107.8
Dy 0.554 0.396 0.010
Dy 0.163 0.866 0.615
Dy 0.821 0.593 0.768
V 0.611 0.907 0.397
V 0.246 0.791 0.045
V 0.789 0.377 0.237
Pb 0.852 0.101 0.825
Pb 0.130 0.358 0.560
F 0.879 0.854 0.469
F 0.598 0.486 0.878
F 0.592 0.151 0.205
F 0.138 0.207 0.953
F 0.597 0.156 0.918
F 0.816 0.159 0.448
F 0.947 0.604 0.244
F 0.160 0.982 0.062
F 0.973 0.366 0.809
F 0.404 0.446 0.691
F 0.676 0.413 0.343
F 0.290 0.566 0.018
F 0.126 0.740 0.914
F 0.153 0.029 0.768
F 0.890 0.661 0.053
F 0.432 0.685 0.361
F 0.586 0.041 0.697
F 0.571 0.892 0.028
F 0.824 0.386 0.631
F 0.340 0.793 0.164
F 0.392 0.329 0.475
F 0.724 0.838 0.841
F 0.466 0.925 0.509
F 0.486 0.412 0.163
F 0.131 0.600 0.523
F 0.364 0.978 0.346
F 0.765 0.737 0.648
F 0.869 0.341 0.107
F 0.078 0.336 0.279
F 0.094 0.121 0.609
F 0.794 0.923 0.305
F 0.211 0.710 0.722
Dy has 7 or 8 F at 2.14–2.38 Å; V has 6 F at 1.70–1.95 Å; Pb has 6 F at 1.97–2.18 Å.
By those neighbours, the Dy polyhedra share corners and edges with one another and form isolated groups; no two V share an anion; no two Pb share an anion. All the bonds between cations and anions together form sheets.
Volume 13.94 Å³/atom. Energy +12.6 meV/atom above DFT's lowest, where the learned potential had +5.2 above its own lowest of these.
On the final k-mesh, 5×3×2, the largest force is 0.025 eV/Å.
The gap is 2.96 eV, and direct.
The valence top lies at k = (0.000, 0.000, 0.000) in the calculated cell's axes, and is 95% F p. Its inverse masses along x, y and z are 0.25, 0.07 and 0.00 per electron mass.
The conduction bottom lies at k = (0.000, 0.000, 0.000) in the calculated cell's axes, and is 80% V d and 18% F p. Its inverse masses along x, y and z are 0.16, 0.01 and 0.01 per electron mass.
The relaxation and the bands in r²SCAN+rVV10 took 1961 s on 60 CPU cores (Intel(R) Xeon(R) Processor).

S25, an ordered state, has 40 atoms in the cell that was calculated.
Relaxed:
P1; a 5.335, b 8.142, c 14.311, α 100.8, β 91.8, γ 108.4
Dy 0.038 0.774 0.809
Dy 0.460 0.576 0.978
Dy 0.332 0.402 0.651
V 0.056 0.739 0.192
V 0.767 0.314 0.428
V 0.229 0.780 0.524
Pb 0.448 0.093 0.056
Pb 0.748 0.197 0.809
F 0.989 0.562 0.246
F 0.643 0.612 0.733
F 0.371 0.002 0.779
F 0.035 0.335 0.364
F 0.157 0.616 0.085
F 0.673 0.208 0.179
F 0.051 0.204 0.712
F 0.061 0.906 0.482
F 0.515 0.948 0.567
F 0.089 0.540 0.720
F 0.946 0.867 0.279
F 0.843 0.681 0.930
F 0.572 0.874 0.054
F 0.580 0.369 0.348
F 0.596 0.257 0.686
F 0.328 0.717 0.413
F 0.123 0.935 0.126
F 0.513 0.322 0.513
F 0.162 0.006 0.945
F 0.631 0.091 0.395
F 0.065 0.402 0.890
F 0.909 0.568 0.480
F 0.364 0.621 0.565
F 0.823 0.960 0.796
F 0.385 0.828 0.235
F 0.362 0.730 0.885
F 0.071 0.793 0.631
F 0.970 0.301 0.531
F 0.526 0.359 0.865
F 0.731 0.155 0.957
F 0.733 0.654 0.123
F 0.387 0.336 0.052
Dy has 7 or 8 F at 2.10–2.59 Å; V has 6 F at 1.70–1.99 Å; Pb has 6 or 7 F at 1.98–2.21 Å.
By those neighbours, the Dy polyhedra share corners with one another and form chains; the V polyhedra share corners with one another and form isolated groups; the Pb polyhedra share corners with one another and form isolated groups. All the bonds between cations and anions together form sheets.
Volume 14.42 Å³/atom. Energy +13.4 meV/atom above DFT's lowest, where the learned potential had +5.2 above its own lowest of these.
On the final k-mesh, 5×3×2, the largest force is 0.014 eV/Å.
The gap is 2.39 eV, and the smallest direct one 2.41 eV.
The valence top lies at k = (0.400, 0.000, 0.500) in the calculated cell's axes, and is 98% F p. Its inverse masses along x, y and z are 0.02, 0.02 and 0.01 per electron mass.
The conduction bottom lies at k = (0.000, 0.000, 0.000) in the calculated cell's axes, and is 80% V d and 19% F p. Its inverse masses along x, y and z are 0.09, 0.13 and 0.01 per electron mass.
The relaxation and the bands in r²SCAN+rVV10 took 1130 s on 60 CPU cores (Intel(R) Xeon(R) Processor), not counting earlier runs of it.

S28, an ordered state, has 40 atoms in the cell that was calculated.
Relaxed:
P1; a 5.336, b 8.119, c 14.656, α 102.6, β 94.5, γ 108.7
Dy 0.214 0.197 0.187
Dy 0.766 0.381 0.024
Dy 0.939 0.579 0.352
V 0.209 0.363 0.810
V 0.541 0.678 0.572
V 0.526 0.203 0.474
Pb 0.752 0.843 0.946
Pb 0.513 0.777 0.196
F 0.963 0.432 0.767
F 0.154 0.413 0.293
F 0.891 0.982 0.228
F 0.765 0.647 0.650
F 0.393 0.619 0.867
F 0.922 0.847 0.830
F 0.687 0.732 0.318
F 0.248 0.085 0.515
F 0.630 0.028 0.433
F 0.620 0.379 0.254
F 0.043 0.140 0.760
F 0.384 0.281 0.066
F 0.649 0.066 0.936
F 0.285 0.636 0.637
F 0.221 0.765 0.290
F 0.723 0.281 0.584
F 0.475 0.324 0.879
F 0.302 0.677 0.473
F 0.070 0.962 0.055
F 0.647 0.907 0.610
F 0.727 0.614 0.135
F 0.420 0.422 0.515
F 0.803 0.360 0.434
F 0.870 0.229 0.114
F 0.400 0.390 0.721
F 0.424 0.009 0.205
F 0.328 0.181 0.367
F 0.780 0.689 0.487
F 0.184 0.557 0.117
F 0.505 0.815 0.050
F 0.058 0.357 0.918
F 0.855 0.620 0.962
Dy has 7 or 8 F at 2.11–2.44 Å; V has 6 F at 1.70–2.02 Å; Pb has 6 or 7 F at 1.99–2.23 Å.
By those neighbours, the Dy polyhedra share corners with one another and form chains; the V polyhedra share corners with one another and form isolated groups; the Pb polyhedra share corners with one another and form isolated groups. All the bonds between cations and anions together form sheets.
Volume 14.49 Å³/atom. Energy +14.1 meV/atom above DFT's lowest, where the learned potential had +5.3 above its own lowest of these.
On the final k-mesh, 5×3×2, the largest force is 0.025 eV/Å.
The gap is 2.50 eV, and the smallest direct one 2.52 eV.
The valence top lies at k = (-0.400, 0.333, 0.000) in the calculated cell's axes, and is 98% F p. Its inverse masses along x, y and z are 0.03, 0.05 and 0.00 per electron mass.
The conduction bottom lies at k = (0.000, 0.000, 0.000) in the calculated cell's axes, and is 80% V d and 20% F p. Its inverse masses along x, y and z are 0.07, 0.14 and 0.01 per electron mass.
The relaxation and the bands in r²SCAN+rVV10 took 1320 s on 60 CPU cores (Intel(R) Xeon(R) Processor).

S36, an ordered state, has 40 atoms in the cell that was calculated.
Relaxed:
P1; a 5.440, b 8.511, c 12.684, α 82.9, β 87.0, γ 71.8
Dy 0.430 0.771 0.159
Dy 0.080 0.510 0.981
Dy 0.700 0.481 0.422
V 0.489 0.755 0.789
V 0.256 0.296 0.643
V 0.036 0.830 0.440
Pb 0.791 0.111 0.998
Pb 0.396 0.255 0.261
F 0.423 0.854 0.907
F 0.663 0.231 0.377
F 0.073 0.330 0.356
F 0.110 0.200 0.743
F 0.622 0.897 0.723
F 0.909 0.316 0.943
F 0.391 0.021 0.251
F 0.114 0.011 0.428
F 0.717 0.920 0.407
F 0.419 0.497 0.269
F 0.360 0.591 0.871
F 0.713 0.597 0.068
F 0.865 0.978 0.877
F 0.541 0.248 0.710
F 0.700 0.667 0.286
F 0.983 0.825 0.573
F 0.354 0.127 0.569
F 0.409 0.403 0.528
F 0.582 0.613 0.696
F 0.942 0.357 0.562
F 0.183 0.667 0.079
F 0.131 0.494 0.684
F 0.982 0.625 0.448
F 0.676 0.922 0.086
F 0.189 0.850 0.739
F 0.143 0.005 0.076
F 0.124 0.808 0.296
F 0.386 0.710 0.462
F 0.144 0.345 0.137
F 0.701 0.227 0.146
F 0.818 0.639 0.852
F 0.420 0.269 0.961
Dy has 7 or 8 F at 2.15–2.59 Å; V has 6 F at 1.70–1.93 Å; Pb has 6 F at 1.98–2.18 Å.
By those neighbours, the Dy polyhedra share corners and edges with one another and form chains; no two V share an anion; the Pb polyhedra share corners with one another and form isolated groups. All the bonds between cations and anions together form sheets.
Volume 13.84 Å³/atom. Energy +11.8 meV/atom above DFT's lowest, where the learned potential had +6.0 above its own lowest of these.
On the final k-mesh, 5×3×2, the largest force is 0.036 eV/Å.
The gap is 3.04 eV, and direct.
The valence top lies at k = (0.000, 0.333, 0.000) in the calculated cell's axes, and is 99% F p. Its inverse masses along x, y and z are 0.41, 0.01 and 0.00 per electron mass.
The conduction bottom lies at k = (0.000, 0.333, 0.000) in the calculated cell's axes, and is 79% V d and 19% F p. Its inverse masses along x, y and z are 0.12, 0.01 and 0.00 per electron mass.
The relaxation and the bands in r²SCAN+rVV10 took 1930 s on 60 CPU cores (Intel(R) Xeon(R) Processor).

S371, an ordered state, has 40 atoms in the cell that was calculated.
Relaxed:
P1; a 5.534, b 8.176, c 13.155, α 89.1, β 85.5, γ 78.2
Dy 0.349 0.831 0.829
Dy 0.881 0.554 0.989
Dy 0.028 0.138 0.648
V 0.294 0.665 0.199
V 0.172 0.203 0.351
V 0.646 0.826 0.539
Pb 0.847 0.050 0.065
Pb 0.458 0.337 0.785
F 0.393 0.484 0.268
F 0.091 0.889 0.713
F 0.104 0.011 0.940
F 0.280 0.159 0.226
F 0.526 0.580 0.095
F 0.794 0.076 0.216
F 0.663 0.316 0.640
F 0.371 0.008 0.556
F 0.828 0.993 0.551
F 0.622 0.824 0.677
F 0.046 0.733 0.285
F 0.399 0.590 0.748
F 0.766 0.813 0.068
F 0.114 0.009 0.371
F 0.161 0.363 0.684
F 0.649 0.874 0.411
F 0.199 0.852 0.120
F 0.043 0.254 0.483
F 0.182 0.678 0.936
F 0.450 0.225 0.387
F 0.634 0.429 0.901
F 0.951 0.366 0.316
F 0.911 0.675 0.531
F 0.790 0.157 0.795
F 0.498 0.766 0.250
F 0.711 0.740 0.880
F 0.345 0.097 0.767
F 0.445 0.693 0.533
F 0.155 0.368 0.892
F 0.542 0.115 0.985
F 0.094 0.555 0.130
F 0.908 0.295 0.065
Dy has 7 or 8 F at 2.14–2.42 Å; V has 5 or 6 F at 1.69–1.90 Å, not counting any longer bonds; Pb has 5 or 7 F at 2.00–2.20 Å.
By those neighbours, the Dy polyhedra share corners and edges with one another and form chains; no two V share an anion; no two Pb share an anion. All the bonds between cations and anions together form sheets.
Volume 14.52 Å³/atom. Energy +21.7 meV/atom above DFT's lowest, where the learned potential had +16.1 above its own lowest of these.
On the final k-mesh, 4×3×2, the largest force is 0.019 eV/Å.
The gap is 2.78 eV, and direct.
The valence top lies at k = (0.500, 0.333, 0.500) in the calculated cell's axes, and is 98% F p. Its inverse masses along x, y and z are 0.04, 0.04 and 0.01 per electron mass.
The conduction bottom lies at k = (0.500, 0.333, 0.500) in the calculated cell's axes, and is 80% V d and 20% F p. Its inverse masses along x, y and z are 0.01, -0.01 and 0.00 per electron mass.
The relaxation and the bands in r²SCAN+rVV10 took 1064 s on 60 CPU cores (Intel(R) Xeon(R) Processor), not counting earlier runs of it.

S41, an ordered state, has 40 atoms in the cell that was calculated.
Relaxed:
P1; a 5.315, b 8.119, c 14.656, α 74.8, β 83.4, γ 71.5
Dy 0.987 0.041 0.203
Dy 0.349 0.393 0.044
Dy 0.321 0.253 0.377
V 0.907 0.889 0.919
V 0.877 0.500 0.824
V 0.854 0.062 0.591
Pb 0.305 0.723 0.454
Pb 0.688 0.615 0.214
F 0.587 0.590 0.765
F 0.704 0.169 0.304
F 0.884 0.808 0.184
F 0.168 0.962 0.633
F 0.792 0.709 0.870
F 0.095 0.899 0.814
F 0.921 0.427 0.324
F 0.229 0.482 0.462
F 0.596 0.722 0.342
F 0.236 0.145 0.267
F 0.968 0.296 0.797
F 0.133 0.203 0.078
F 0.631 0.050 0.865
F 0.698 0.930 0.673
F 0.392 0.504 0.286
F 0.524 0.604 0.567
F 0.160 0.420 0.904
F 0.565 0.155 0.517
F 0.014 0.025 0.965
F 0.766 0.229 0.649
F 0.047 0.499 0.143
F 0.949 0.870 0.524
F 0.402 0.958 0.443
F 0.648 0.163 0.111
F 0.065 0.591 0.734
F 0.369 0.842 0.167
F 0.051 0.832 0.344
F 0.998 0.197 0.490
F 0.575 0.513 0.111
F 0.715 0.815 0.016
F 0.684 0.415 0.930
F 0.184 0.692 0.969
Dy has 7 or 8 F at 2.12–2.40 Å; V has 6 F at 1.69–2.06 Å; Pb has 6 or 7 F at 1.98–2.21 Å.
By those neighbours, the Dy polyhedra share corners with one another and form chains; the V polyhedra share corners with one another and form isolated groups; the Pb polyhedra share corners with one another and form isolated groups. All the bonds between cations and anions together form sheets.
Volume 14.46 Å³/atom. Energy +14.8 meV/atom above DFT's lowest, where the learned potential had +6.5 above its own lowest of these.
On the final k-mesh, 5×3×2, the largest force is 0.013 eV/Å.
The gap is 2.44 eV, and direct to within 0.005 eV.
The valence top lies at k = (0.000, 0.333, 0.000) in the calculated cell's axes, and is 98% F p. Its inverse masses along x, y and z are 0.59, 0.01 and 0.00 per electron mass.
The conduction bottom lies at k = (0.000, 0.000, 0.000) in the calculated cell's axes, and is 80% V d and 19% F p. Its inverse masses along x, y and z are 0.06, 0.13 and 0.01 per electron mass.
The relaxation and the bands in r²SCAN+rVV10 took 1231 s on 60 CPU cores (Intel(R) Xeon(R) Processor), not counting earlier runs of it.

S419, an ordered state, has 40 atoms in the cell that was calculated.
Relaxed:
P1; a 5.270, b 8.670, c 13.778, α 77.4, β 88.6, γ 77.7
Dy 0.418 0.338 0.072
Dy 0.826 0.626 0.665
Dy 0.501 0.707 0.228
V 0.300 0.938 0.596
V 0.795 0.689 0.950
V 0.447 0.284 0.786
Pb 0.998 0.053 0.150
Pb 0.956 0.515 0.430
F 0.100 0.974 0.495
F 0.199 0.301 0.466
F 0.506 0.247 0.670
F 0.760 0.881 0.199
F 0.313 0.107 0.057
F 0.071 0.641 0.532
F 0.355 0.355 0.900
F 0.913 0.862 0.916
F 0.775 0.173 0.022
F 0.668 0.719 0.381
F 0.540 0.489 0.743
F 0.688 0.495 0.984
F 0.427 0.513 0.162
F 0.653 0.184 0.203
F 0.114 0.569 0.996
F 0.093 0.799 0.667
F 0.077 0.287 0.160
F 0.483 0.779 0.909
F 0.526 0.041 0.540
F 0.881 0.635 0.831
F 0.795 0.478 0.302
F 0.197 0.831 0.112
F 0.491 0.754 0.559
F 0.761 0.208 0.827
F 0.227 0.614 0.336
F 0.535 0.848 0.704
F 0.248 0.937 0.270
F 0.330 0.115 0.832
F 0.118 0.404 0.735
F 0.757 0.459 0.565
F 0.136 0.083 0.655
F 0.728 0.713 0.073
Dy has 8 F at 2.16–2.42 Å; V has 6 F at 1.70–1.91 Å; Pb has 6 or 7 F at 1.98–2.18 Å.
By those neighbours, the Dy polyhedra share corners with one another and form isolated groups; no two V share an anion; no two Pb share an anion. All the bonds between cations and anions together form a three-dimensional network.
Volume 15.01 Å³/atom. Energy +25.6 meV/atom above DFT's lowest, where the learned potential had +17.1 above its own lowest of these.
On the final k-mesh, 5×3×2, the largest force is 0.023 eV/Å.
The gap is 2.47 eV, and direct to within 0.005 eV.
The valence top lies at k = (0.000, 0.333, 0.000) in the calculated cell's axes, and is 97% F p. Its inverse masses along x, y and z are 0.10, 0.08 and -0.01 per electron mass.
The conduction bottom lies at k = (0.400, 0.000, 0.500) in the calculated cell's axes, and is 79% V d and 19% F p. Its inverse masses along x, y and z are 0.01, 0.01 and 0.00 per electron mass.
The relaxation and the bands in r²SCAN+rVV10 took 1049 s on 60 CPU cores (Intel(R) Xeon(R) Processor), not counting earlier runs of it.

S45, an ordered state of polymorph S28, has 40 atoms in the cell that was calculated.
Relaxed:
P1; a 5.308, b 8.078, c 14.654, α 103.1, β 94.1, γ 108.6
Dy 0.776 0.385 0.023
Dy 0.924 0.578 0.354
Dy 0.502 0.774 0.196
V 0.215 0.361 0.807
V 0.529 0.681 0.575
V 0.529 0.201 0.480
Pb 0.203 0.188 0.184
Pb 0.756 0.844 0.946
F 0.968 0.434 0.767
F 0.125 0.392 0.285
F 0.908 0.005 0.234
F 0.751 0.672 0.662
F 0.410 0.621 0.859
F 0.987 0.873 0.846
F 0.688 0.730 0.320
F 0.267 0.090 0.532
F 0.625 0.021 0.436
F 0.589 0.378 0.250
F 0.039 0.137 0.759
F 0.379 0.259 0.066
F 0.662 0.070 0.933
F 0.263 0.644 0.636
F 0.202 0.755 0.292
F 0.752 0.292 0.585
F 0.480 0.322 0.876
F 0.296 0.664 0.469
F 0.067 0.945 0.064
F 0.623 0.912 0.604
F 0.716 0.602 0.128
F 0.427 0.426 0.527
F 0.792 0.352 0.430
F 0.866 0.210 0.110
F 0.399 0.380 0.716
F 0.428 0.033 0.212
F 0.310 0.181 0.381
F 0.783 0.688 0.494
F 0.170 0.539 0.111
F 0.506 0.820 0.046
F 0.072 0.363 0.918
F 0.859 0.617 0.957
Dy has 7 or 8 F at 2.12–2.44 Å; V has 6 F at 1.69–2.05 Å; Pb has 6 or 7 F at 1.98–2.20 Å.
By those neighbours, the Dy polyhedra share corners with one another and form chains; the V polyhedra share corners with one another and form isolated groups; the Pb polyhedra share corners with one another and form isolated groups. All the bonds between cations and anions together form sheets.
Volume 14.32 Å³/atom. Energy +14.6 meV/atom above DFT's lowest, where the learned potential had +6.7 above its own lowest of these.
On the final k-mesh, 5×3×2, the largest force is 0.035 eV/Å.
The gap is 2.34 eV, and direct to within 0.005 eV.
The valence top lies at k = (0.000, 0.333, 0.000) in the calculated cell's axes, and is 99% F p. Its inverse masses along x, y and z are 0.66, -0.01 and 0.00 per electron mass.
The conduction bottom lies at k = (0.000, 0.000, 0.000) in the calculated cell's axes, and is 80% V d and 20% F p. Its inverse masses along x, y and z are 0.06, 0.14 and 0.01 per electron mass.
The relaxation and the bands in r²SCAN+rVV10 took 2213 s on 60 CPU cores (Intel(R) Xeon(R) Processor).

S67, an ordered state, has 40 atoms in the cell that was calculated.
Relaxed:
P1; a 5.509, b 8.036, c 13.023, α 85.4, β 85.2, γ 72.2
Dy 0.450 0.083 0.824
Dy 0.112 0.818 0.644
Dy 0.370 0.578 0.937
V 0.259 0.593 0.356
V 0.544 0.045 0.450
V 0.790 0.421 0.673
Pb 0.663 0.857 0.078
Pb 0.012 0.234 0.091
F 0.233 0.403 0.064
F 0.747 0.936 0.564
F 0.807 0.098 0.396
F 0.273 0.977 0.521
F 0.869 0.331 0.226
F 0.202 0.797 0.297
F 0.698 0.512 0.798
F 0.585 0.289 0.701
F 0.640 0.070 0.972
F 0.408 0.710 0.085
F 0.979 0.731 0.984
F 0.869 0.019 0.140
F 0.833 0.972 0.757
F 0.339 0.347 0.872
F 0.199 0.671 0.790
F 0.433 0.229 0.524
F 0.636 0.836 0.402
F 0.353 0.143 0.351
F 0.887 0.328 0.557
F 0.800 0.704 0.202
F 0.350 0.941 0.712
F 0.173 0.695 0.481
F 0.351 0.049 0.151
F 0.514 0.817 0.909
F 0.024 0.499 0.387
F 0.050 0.264 0.733
F 0.981 0.567 0.645
F 0.740 0.412 0.001
F 0.552 0.492 0.400
F 0.134 0.101 0.957
F 0.528 0.593 0.621
F 0.341 0.489 0.243
Dy has 7 or 8 F at 2.12–2.45 Å; V has 5 or 6 F at 1.69–1.91 Å, not counting any longer bonds; Pb has 6 F at 1.98–2.21 Å.
By those neighbours, the Dy polyhedra share corners with one another and form sheets; no two V share an anion; the Pb polyhedra share corners with one another and form chains. All the bonds between cations and anions together form sheets.
Volume 13.65 Å³/atom. Energy +15.6 meV/atom above DFT's lowest, where the learned potential had +7.8 above its own lowest of these.
On the final k-mesh, 5×3×2, the largest force is 0.034 eV/Å.
The gap is 2.25 eV, and the smallest direct one 2.27 eV.
The valence top lies at k = (-0.400, 0.333, 0.000) in the calculated cell's axes, and is 98% F p. Its inverse masses along x, y and z are 0.04, 0.03 and 0.02 per electron mass.
The conduction bottom lies at k = (0.000, 0.000, 0.000) in the calculated cell's axes, and is 80% V d and 18% F p. Its inverse masses along x, y and z are 0.20, 0.01 and 0.00 per electron mass.
The relaxation and the bands in r²SCAN+rVV10 took 1779 s on 60 CPU cores (Intel(R) Xeon(R) Processor).

S68, an ordered state, has 40 atoms in the cell that was calculated.
Relaxed:
P1; a 5.513, b 8.082, c 12.846, α 86.0, β 87.3, γ 72.4
Dy 0.418 0.108 0.823
Dy 0.075 0.840 0.648
Dy 0.364 0.600 0.940
V 0.258 0.624 0.358
V 0.497 0.073 0.459
V 0.772 0.447 0.672
Pb 0.662 0.882 0.079
Pb 0.015 0.260 0.098
F 0.239 0.426 0.067
F 0.796 0.020 0.536
F 0.628 0.868 0.408
F 0.370 0.951 0.571
F 0.893 0.359 0.234
F 0.207 0.819 0.292
F 0.689 0.540 0.798
F 0.660 0.269 0.720
F 0.642 0.086 0.969
F 0.412 0.732 0.091
F 0.973 0.749 0.988
F 0.873 0.047 0.142
F 0.710 0.932 0.733
F 0.353 0.366 0.873
F 0.177 0.691 0.793
F 0.388 0.255 0.535
F 0.547 0.533 0.410
F 0.209 0.113 0.400
F 0.852 0.352 0.555
F 0.808 0.735 0.207
F 0.138 0.023 0.752
F 0.163 0.742 0.478
F 0.362 0.075 0.156
F 0.490 0.844 0.913
F 0.029 0.528 0.392
F 0.082 0.344 0.719
F 0.881 0.630 0.625
F 0.738 0.438 0.007
F 0.626 0.179 0.362
F 0.126 0.134 0.961
F 0.462 0.574 0.631
F 0.346 0.507 0.250
Dy has 7 or 8 F at 2.13–2.55 Å (uncounted ones from 2.56); V has 5 or 6 F at 1.69–1.91 Å, not counting any longer bonds; Pb has 6 F at 1.97–2.23 Å.
By those neighbours, the Dy polyhedra share corners with one another and form sheets; no two V share an anion; the Pb polyhedra share corners with one another and form chains. All the bonds between cations and anions together form sheets.
Volume 13.60 Å³/atom. Energy +14.2 meV/atom above DFT's lowest, where the learned potential had +7.9 above its own lowest of these.
On the final k-mesh, 5×3×2, the largest force is 0.020 eV/Å.
The gap is 2.41 eV, and the smallest direct one 2.42 eV.
The valence top lies at k = (0.400, 0.000, 0.000) in the calculated cell's axes, and is 98% F p. Its inverse masses along x, y and z are 0.01, 0.01 and 0.00 per electron mass.
The conduction bottom lies at k = (0.000, 0.333, 0.500) in the calculated cell's axes, and is 81% V d and 18% F p. Its inverse masses along x, y and z are 0.19, 0.01 and 0.00 per electron mass.
The relaxation and the bands in r²SCAN+rVV10 took 1935 s on 60 CPU cores (AMD EPYC).

S687, an ordered state, has 40 atoms in the cell that was calculated.
Relaxed:
P1; a 6.696, b 7.006, c 12.172, α 84.2, β 76.6, γ 86.8
Dy 0.281 0.250 0.456
Dy 0.830 0.651 0.421
Dy 0.361 0.795 0.258
V 0.232 0.984 0.968
V 0.684 0.484 0.028
V 0.720 0.224 0.641
Pb 0.240 0.755 0.605
Pb 0.850 0.144 0.255
F 0.759 0.971 0.408
F 0.263 0.049 0.621
F 0.231 0.458 0.588
F 0.885 0.367 0.354
F 0.534 0.248 0.312
F 0.864 0.207 0.741
F 0.655 0.945 0.214
F 0.551 0.704 0.567
F 0.764 0.711 0.037
F 0.596 0.254 0.069
F 0.154 0.752 0.017
F 0.539 0.544 0.931
F 0.003 0.071 0.093
F 0.440 0.919 0.867
F 0.159 0.116 0.287
F 0.510 0.319 0.730
F 0.184 0.544 0.387
F 0.823 0.460 0.586
F 0.656 0.989 0.659
F 0.321 0.916 0.432
F 0.025 0.791 0.266
F 0.147 0.701 0.772
F 0.577 0.266 0.525
F 0.956 0.156 0.531
F 0.373 0.946 0.087
F 0.057 0.025 0.886
F 0.841 0.409 0.148
F 0.298 0.222 0.958
F 0.459 0.556 0.149
F 0.899 0.417 0.932
F 0.567 0.627 0.351
F 0.971 0.782 0.549
Dy has 7 or 8 F at 2.14–2.57 Å (uncounted ones from 2.65); V has 6 F at 1.70–2.01 Å; Pb has 6 or 7 F at 1.98–2.26 Å.
By those neighbours, the Dy polyhedra share corners and edges with one another and form sheets; no two V share an anion; no two Pb share an anion. All the bonds between cations and anions together form sheets.
Volume 13.81 Å³/atom. Energy +21.7 meV/atom above DFT's lowest, where the learned potential had +21.4 above its own lowest of these.
On the final k-mesh, 4×4×2, the largest force is 0.012 eV/Å.
The gap is 3.11 eV, and direct to within 0.005 eV.
The valence top lies at k = (0.000, 0.000, 0.000) in the calculated cell's axes, and is 97% F p. Its inverse masses along x, y and z are 0.02, 0.18 and 0.01 per electron mass.
The conduction bottom lies at k = (0.000, 0.000, 0.500) in the calculated cell's axes, and is 79% V d and 20% F p. Its inverse masses along x, y and z are 0.04, 0.02 and 0.00 per electron mass.
The relaxation and the bands in r²SCAN+rVV10 took 1517 s on 60 CPU cores (AMD EPYC), not counting earlier runs of it.

S79, an ordered state, has 40 atoms in the cell that was calculated.
Relaxed:
P1; a 5.355, b 8.925, c 12.466, α 81.7, β 89.6, γ 73.8
Dy 0.511 0.947 0.219
Dy 0.809 0.226 0.327
Dy 0.223 0.366 0.063
V 0.658 0.523 0.674
V 0.370 0.068 0.555
V 0.169 0.591 0.323
Pb 0.914 0.088 0.955
Pb 0.580 0.725 0.948
F 0.662 0.941 0.905
F 0.490 0.197 0.439
F 0.682 0.002 0.607
F 0.179 0.087 0.284
F 0.548 0.415 0.783
F 0.751 0.674 0.592
F 0.507 0.223 0.195
F 0.840 0.704 0.291
F 0.831 0.976 0.104
F 0.966 0.602 0.982
F 0.965 0.315 0.949
F 0.478 0.520 0.001
F 0.781 0.988 0.326
F 0.905 0.354 0.172
F 0.238 0.080 0.073
F 0.417 0.929 0.464
F 0.285 0.237 0.616
F 0.241 0.957 0.650
F 0.160 0.623 0.455
F 0.988 0.117 0.799
F 0.034 0.156 0.482
F 0.959 0.473 0.742
F 0.183 0.852 0.947
F 0.532 0.226 0.968
F 0.583 0.706 0.788
F 0.275 0.766 0.282
F 0.508 0.477 0.340
F 0.201 0.552 0.183
F 0.705 0.394 0.583
F 0.562 0.761 0.109
F 0.061 0.421 0.356
F 0.336 0.631 0.644
Dy has 8 F at 2.10–2.55 Å; V has 5 or 6 F at 1.70–1.93 Å, not counting any longer bonds; Pb has 6 or 7 F at 1.97–2.27 Å.
By those neighbours, the Dy polyhedra share corners and edges with one another and form chains; no two V share an anion; the Pb polyhedra share corners with one another and form chains. All the bonds between cations and anions together form isolated groups and sheets.
Volume 14.14 Å³/atom. Energy +17.7 meV/atom above DFT's lowest, where the learned potential had +8.2 above its own lowest of these.
On the final k-mesh, 5×3×2, the largest force is 0.017 eV/Å.
The gap is 1.79 eV, and the smallest direct one 1.86 eV.
The valence top lies at k = (0.400, 0.333, 0.000) in the calculated cell's axes, and is 100% F p. Its inverse masses along x, y and z are 0.08, 0.01 and 0.01 per electron mass.
The conduction bottom lies at k = (0.000, 0.000, 0.000) in the calculated cell's axes, and is 81% V d and 18% F p. Its inverse masses along x, y and z are 0.25, 0.02 and 0.00 per electron mass.
The relaxation and the bands in r²SCAN+rVV10 took 1137 s on 60 CPU cores (Intel(R) Xeon(R) Processor), not counting earlier runs of it.

S8, an ordered state, has 40 atoms in the cell that was calculated.
Relaxed:
P1; a 5.340, b 8.118, c 14.283, α 101.4, β 92.0, γ 109.0
Dy 0.237 0.231 0.194
Dy 0.814 0.424 0.025
Dy 0.939 0.603 0.358
V 0.207 0.250 0.809
V 0.508 0.690 0.579
V 0.507 0.221 0.483
Pb 0.809 0.901 0.946
Pb 0.534 0.809 0.197
F 0.276 0.418 0.749
F 0.165 0.440 0.301
F 0.905 0.015 0.236
F 0.716 0.653 0.660
F 0.531 0.339 0.878
F 0.568 0.779 0.826
F 0.685 0.752 0.320
F 0.215 0.100 0.521
F 0.622 0.050 0.446
F 0.636 0.407 0.259
F 0.874 0.161 0.768
F 0.426 0.319 0.070
F 0.695 0.123 0.949
F 0.237 0.647 0.642
F 0.228 0.793 0.293
F 0.673 0.294 0.598
F 0.137 0.057 0.878
F 0.291 0.696 0.477
F 0.091 0.992 0.061
F 0.614 0.916 0.615
F 0.759 0.653 0.135
F 0.392 0.437 0.521
F 0.795 0.381 0.444
F 0.910 0.273 0.120
F 0.307 0.110 0.724
F 0.443 0.040 0.203
F 0.334 0.202 0.372
F 0.765 0.705 0.494
F 0.213 0.593 0.119
F 0.530 0.840 0.047
F 0.112 0.382 0.915
F 0.882 0.660 0.949
Dy has 7 or 8 F at 2.10–2.39 Å; V has 6 F at 1.70–2.02 Å; Pb has 6 or 7 F at 1.98–2.21 Å.
By those neighbours, the Dy polyhedra share corners with one another and form chains; the V polyhedra share corners with one another and form isolated groups; the Pb polyhedra share corners with one another and form isolated groups. All the bonds between cations and anions together form sheets.
Volume 14.26 Å³/atom. Energy +11.6 meV/atom above DFT's lowest, where the learned potential had +3.6 above its own lowest of these.
On the final k-mesh, 5×3×2, the largest force is 0.028 eV/Å.
The gap is 2.46 eV, and the smallest direct one 2.49 eV.
The valence top lies at k = (0.400, 0.000, 0.500) in the calculated cell's axes, and is 98% F p. Its inverse masses along x, y and z are 0.03, 0.03 and 0.03 per electron mass.
The conduction bottom lies at k = (0.000, 0.000, 0.000) in the calculated cell's axes, and is 80% V d and 20% F p. Its inverse masses along x, y and z are 0.07, 0.16 and 0.00 per electron mass.
The relaxation and the bands in r²SCAN+rVV10 took 1434 s on 60 CPU cores (Intel(R) Xeon(R) Processor).
